# The electronic structure of NaLi6Cr8CuO28, state by state (part 2 of 2)

The nominal charges in NaLi6Cr8CuO28 are Na +1, Li +1, Cr +6, Cu +1 and O -2. A search with a learned interatomic potential found its low states, of which a few were chosen to stand for the rest. The states were relaxed in DFT (VASP 6.6.1, r²SCAN+rVV10, PAW, a cutoff of 600 eV, no spin-orbit coupling and no U), keeping their symmetry. They were picked by the potential's energies, as the lowest states of the close polymorphs and of some unlike ones, with samples of the orderings, so some low states are left out. The relaxations used a coarser k-mesh than the final energies and bands. A structure is given by its space group, its conventional cell in Å and degrees, and one atom of each site, with its Wyckoff position and fractional coordinates. Wave vectors and meshes refer to the primitive cell that was calculated, which isn't always the one printed. An atom's neighbours are those within 1.2 times the distance of its nearest, with each distance scaled by the two atoms' covalent radii, and any within the sum of those radii.

F3-20, an ordering of polymorph F3, has 44 atoms in the cell that was calculated.
Relaxed:
P1; a 7.915, b 7.955, c 9.972, α 76.4, β 78.7, γ 63.7
Na 0.316 0.936 0.632
Li 0.762 0.109 0.350
Li 0.877 0.259 0.638
Li 0.527 0.159 0.895
Li 0.198 0.535 0.876
Li 0.856 0.477 0.101
Li 0.467 0.804 0.124
Cr 0.666 0.571 0.423
Cr 0.129 0.167 0.315
Cr 0.828 0.867 0.678
Cr 0.413 0.354 0.566
Cr 0.121 0.143 0.909
Cr 0.586 0.624 0.834
Cr 0.368 0.410 0.168
Cr 0.880 0.873 0.089
Cu 0.021 0.674 0.404
O 0.639 0.357 0.495
O 0.864 0.533 0.477
O 0.872 0.905 0.510
O 0.890 0.856 0.256
O 0.341 0.022 0.937
O 0.301 0.993 0.254
O 0.939 0.223 0.245
O 0.013 0.700 0.741
O 0.770 0.058 0.741
O 0.983 0.027 0.003
O 0.088 0.117 0.482
O 0.178 0.369 0.274
O 0.430 0.160 0.533
O 0.247 0.536 0.486
O 0.099 0.167 0.747
O 0.046 0.350 0.950
O 0.387 0.362 0.015
O 0.379 0.355 0.731
O 0.494 0.740 0.486
O 0.705 0.426 0.779
O 0.362 0.691 0.831
O 0.559 0.273 0.238
O 0.321 0.629 0.164
O 0.675 0.615 0.255
O 0.639 0.611 0.986
O 0.637 0.802 0.717
O 0.992 0.668 0.043
O 0.663 0.962 0.056
Na has 6 O at 2.20–2.52 Å; Li has 4 to 6 O at 1.92–2.36 Å (uncounted ones from 2.45); Cr has 4 O at 1.58–1.80 Å; Cu has 4 O at 1.87–2.09 Å.
By those neighbours, no two Na share an anion; the Li polyhedra share corners and edges with one another and form chains; the Cr polyhedra share corners with one another and form isolated groups; no two Cu share an anion. All the bonds between cations and anions together form a three-dimensional network.
Volume 12.36 Å³/atom. Energy +7.3 meV/atom above DFT's lowest, where the learned potential had +5.3 above its own lowest of these.
On the final k-mesh, 4×4×3, the largest force is 0.026 eV/Å.
The gap is 1.06 eV, and direct to within 0.005 eV.
The valence top lies at k = (0.000, 0.500, 0.000) in the calculated cell's axes, and is 66% Cu d, 19% O p and 11% Cr d. Its inverse masses along x, y and z are 0.13, 0.04 and 0.13 per electron mass.
The conduction bottom lies at k = (0.500, 0.500, 0.000) in the calculated cell's axes, and is 71% Cr d and 25% O p. Its inverse masses along x, y and z are 0.14, 0.14 and 0.28 per electron mass.
The relaxation and the bands in r²SCAN+rVV10 took 18079 s on 16 CPU cores (Intel(R) Xeon(R) Processor @ 2.80GHz).
In our DFT code, on that code's own k-mesh, r²SCAN without rVV10 gives a gap of 1.07 eV and the hybrid with 23.7% exact exchange 2.55 eV. That share is 1/ε∞, with ε∞ = 4.22 from r²SCAN's linear response for S64, since this one's own ε∞ wasn't calculated. Adding the shift gives 2.54 eV.

F3-4, an ordering of polymorph F3, has 44 atoms in the cell that was calculated.
Relaxed:
P1; a 7.848, b 7.981, c 10.012, α 77.8, β 77.6, γ 63.3
Na 0.860 0.461 0.114
Li 0.331 0.976 0.605
Li 0.888 0.240 0.652
Li 0.028 0.681 0.399
Li 0.738 0.092 0.361
Li 0.456 0.805 0.125
Li 0.194 0.539 0.872
Cr 0.424 0.341 0.572
Cr 0.829 0.864 0.678
Cr 0.130 0.162 0.326
Cr 0.644 0.590 0.438
Cr 0.878 0.885 0.088
Cr 0.360 0.413 0.168
Cr 0.578 0.634 0.828
Cr 0.135 0.131 0.906
Cu 0.542 0.160 0.892
O 0.639 0.368 0.507
O 0.463 0.141 0.528
O 0.107 0.127 0.493
O 0.132 0.117 0.747
O 0.999 0.683 0.033
O 0.006 0.691 0.741
O 0.767 0.055 0.750
O 0.308 0.989 0.262
O 0.934 0.195 0.276
O 0.980 0.044 0.014
O 0.885 0.903 0.512
O 0.629 0.812 0.714
O 0.844 0.569 0.473
O 0.464 0.753 0.513
O 0.868 0.864 0.254
O 0.661 0.977 0.046
O 0.623 0.629 0.980
O 0.638 0.632 0.274
O 0.249 0.510 0.501
O 0.550 0.279 0.239
O 0.308 0.631 0.173
O 0.709 0.433 0.773
O 0.354 0.693 0.828
O 0.387 0.334 0.740
O 0.394 0.365 0.010
O 0.162 0.371 0.263
O 0.352 0.016 0.946
O 0.060 0.348 0.927
Na has 5 O at 2.22–2.39 Å; Li has 4 to 6 O at 1.93–2.36 Å (uncounted ones from 2.40); Cr has 4 O at 1.58–1.78 Å; Cu has 5 O at 1.96–2.19 Å.
By those neighbours, no two Na share an anion; the Li polyhedra share corners and edges with one another and form isolated groups; the Cr polyhedra share corners with one another and form isolated groups; no two Cu share an anion. All the bonds between cations and anions together form a three-dimensional network.
Volume 12.32 Å³/atom. Energy +4.0 meV/atom above DFT's lowest, where the learned potential had +2.3 above its own lowest of these.
On the final k-mesh, 4×4×3, the largest force is 0.020 eV/Å.
The gap is 0.86 eV, and direct.
The valence top lies at k = (0.500, 0.000, 0.000) in the calculated cell's axes, and is 59% Cu d, 20% O p and 18% Cr d. Its inverse masses along x, y and z are 0.33, 0.17 and 0.21 per electron mass.
The conduction bottom lies at k = (0.500, 0.000, 0.000) in the calculated cell's axes, and is 73% Cr d and 21% O p. Its inverse masses along x, y and z are 0.55, 0.09 and 0.24 per electron mass.
The relaxation and the bands in r²SCAN+rVV10 took 11150 s on 16 CPU cores (AMD EPYC).
In our DFT code, on that code's own k-mesh, r²SCAN without rVV10 gives a gap of 0.92 eV and the hybrid with 23.7% exact exchange 2.23 eV. That share is 1/ε∞, with ε∞ = 4.22 from r²SCAN's linear response for S64, since this one's own ε∞ wasn't calculated. Adding the shift gives 2.18 eV.

S143, an ordered state of polymorph S64, has 44 atoms in the cell that was calculated.
Relaxed:
P1; a 7.374, b 8.220, c 10.084, α 113.3, β 90.5, γ 90.4
Na 0.334 0.069 0.032
Li 0.941 0.160 0.478
Li 0.688 0.556 0.969
Li 0.563 0.324 0.508
Li 0.305 0.434 0.008
Li 0.431 0.661 0.471
Li 0.067 0.839 0.525
Cr 0.592 0.910 0.279
Cr 0.909 0.578 0.702
Cr 0.160 0.869 0.207
Cr 0.341 0.602 0.771
Cr 0.087 0.416 0.290
Cr 0.416 0.080 0.700
Cr 0.654 0.361 0.195
Cr 0.846 0.126 0.788
Cu 0.815 0.933 0.009
O 0.807 0.689 0.855
O 0.662 0.146 0.101
O 0.702 0.808 0.128
O 0.060 0.914 0.359
O 0.798 0.400 0.606
O 0.431 0.198 0.606
O 0.075 0.289 0.376
O 0.122 0.509 0.738
O 0.449 0.523 0.871
O 0.700 0.089 0.379
O 0.444 0.561 0.620
O 0.826 0.335 0.878
O 0.379 0.970 0.233
O 0.053 0.957 0.112
O 0.315 0.189 0.851
O 0.178 0.660 0.117
O 0.202 0.324 0.144
O 0.544 0.401 0.342
O 0.311 0.897 0.607
O 0.931 0.702 0.616
O 0.565 0.783 0.363
O 0.630 0.024 0.740
O 0.940 0.036 0.888
O 0.183 0.601 0.390
O 0.959 0.083 0.640
O 0.325 0.811 0.854
O 0.869 0.456 0.240
O 0.553 0.453 0.101
Na has 6 O at 2.17–2.52 Å; Li has 5 O at 1.95–2.19 Å; Cr has 4 O at 1.59–1.78 Å; Cu has 5 O at 1.97–2.04 Å.
By those neighbours, no two Na share an anion; the Li polyhedra share edges with one another and form isolated groups and chains; the Cr polyhedra share corners with one another and form isolated groups; no two Cu share an anion. All the bonds between cations and anions together form a three-dimensional network.
Volume 12.76 Å³/atom. Energy +2.0 meV/atom above DFT's lowest, where the learned potential had +3.0 above its own lowest of these.
On the final k-mesh, 3×3×3, the largest force is 0.041 eV/Å.
The gap is 0.92 eV, and the smallest direct one 0.93 eV.
The valence top lies at k = (-0.333, 0.333, 0.333) in the calculated cell's axes, and is 60% Cu d, 19% O p and 18% Cr d. Its inverse masses along x, y and z are 0.01, 0.09 and 0.08 per electron mass.
The conduction bottom lies at k = (0.333, -0.333, 0.333) in the calculated cell's axes, and is 72% Cr d and 24% O p. Its inverse masses along x, y and z are 0.29, 0.15 and 0.08 per electron mass.
The relaxation and the bands in r²SCAN+rVV10 took 7437 s on 16 CPU cores (AMD EPYC).
In our DFT code, on that code's own k-mesh, r²SCAN without rVV10 gives a gap of 0.90 eV and the hybrid with 23.7% exact exchange 2.27 eV. That share is 1/ε∞, with ε∞ = 4.22 from r²SCAN's linear response for S64, since this one's own ε∞ wasn't calculated. Adding the shift gives 2.29 eV.

S15, an ordered state of polymorph S17, has 44 atoms in the cell that was calculated.
Relaxed:
P1; a 7.203, b 8.194, c 9.918, α 67.6, β 81.5, γ 88.1
Na 0.964 0.696 0.525
Li 0.276 0.579 0.996
Li 0.183 0.924 0.030
Li 0.513 0.819 0.511
Li 0.650 0.418 0.039
Li 0.049 0.331 0.489
Li 0.443 0.182 0.531
Cr 0.426 0.603 0.279
Cr 0.128 0.882 0.710
Cr 0.199 0.329 0.783
Cr 0.283 0.162 0.244
Cr 0.830 0.135 0.315
Cr 0.642 0.363 0.712
Cr 0.661 0.846 0.801
Cr 0.879 0.633 0.192
Cu 0.802 0.077 0.997
O 0.403 0.064 0.376
O 0.231 0.450 0.871
O 0.075 0.152 0.892
O 0.158 0.093 0.620
O 0.298 0.695 0.150
O 0.332 0.417 0.398
O 0.453 0.733 0.360
O 0.388 0.346 0.132
O 0.095 0.439 0.644
O 0.894 0.818 0.729
O 0.240 0.779 0.616
O 0.647 0.573 0.192
O 0.259 0.038 0.157
O 0.198 0.826 0.869
O 0.934 0.559 0.358
O 0.663 0.960 0.904
O 0.567 0.653 0.900
O 0.649 0.574 0.625
O 0.694 0.240 0.392
O 0.793 0.926 0.403
O 0.794 0.192 0.143
O 0.911 0.849 0.116
O 0.551 0.947 0.662
O 0.422 0.271 0.714
O 0.792 0.273 0.629
O 0.058 0.198 0.326
O 0.998 0.541 0.093
O 0.688 0.312 0.881
Na has 6 O at 2.24–2.56 Å; Li has 5 or 6 O at 1.97–2.32 Å; Cr has 4 O at 1.59–1.78 Å; Cu has 5 O at 1.94–2.08 Å.
By those neighbours, no two Na share an anion; the Li polyhedra share edges with one another and form isolated groups; the Cr polyhedra share corners with one another and form isolated groups; no two Cu share an anion. All the bonds between cations and anions together form a three-dimensional network.
Volume 12.16 Å³/atom. Energy +3.3 meV/atom above DFT's lowest, where the learned potential had +1.1 above its own lowest of these.
On the final k-mesh, 3×3×3, the largest force is 0.018 eV/Å.
The gap is 0.93 eV, and the smallest direct one 0.94 eV.
The valence top lies at k = (-0.333, 0.333, 0.333) in the calculated cell's axes, and is 61% Cu d, 19% O p and 17% Cr d. Its inverse masses along x, y and z are 0.01, 0.12 and 0.09 per electron mass.
The conduction bottom lies at k = (0.333, -0.333, 0.333) in the calculated cell's axes, and is 72% Cr d and 24% O p. Its inverse masses along x, y and z are 0.23, 0.10 and 0.21 per electron mass.
The relaxation and the bands in r²SCAN+rVV10 took 5271 s on 16 CPU cores (AMD EPYC).
In our DFT code, on that code's own k-mesh, r²SCAN without rVV10 gives a gap of 0.91 eV and the hybrid with 23.7% exact exchange 2.29 eV. That share is 1/ε∞, with ε∞ = 4.22 from r²SCAN's linear response for S64, since this one's own ε∞ wasn't calculated. Adding the shift gives 2.31 eV.

S151, an ordered state, has 44 atoms in the cell that was calculated.
Relaxed:
P1; a 7.331, b 7.937, c 9.600, α 82.1, β 74.0, γ 69.3
Na 0.415 0.715 0.025
Li 0.874 0.013 0.399
Li 0.127 0.475 0.103
Li 0.591 0.282 0.980
Li 0.874 0.516 0.892
Li 0.138 0.983 0.602
Li 0.595 0.789 0.486
Cr 0.765 0.375 0.625
Cr 0.239 0.135 0.866
Cr 0.322 0.568 0.741
Cr 0.687 0.935 0.752
Cr 0.763 0.873 0.131
Cr 0.237 0.617 0.378
Cr 0.318 0.067 0.246
Cr 0.682 0.422 0.256
Cu 0.430 0.206 0.518
O 0.644 0.240 0.346
O 0.346 0.253 0.167
O 0.915 0.203 0.533
O 0.093 0.306 0.960
O 0.512 0.389 0.637
O 0.495 0.108 0.858
O 0.788 0.355 0.790
O 0.230 0.161 0.694
O 0.350 0.526 0.906
O 0.643 0.980 0.586
O 0.896 0.948 0.754
O 0.109 0.564 0.737
O 0.787 0.057 0.052
O 0.227 0.427 0.462
O 0.667 0.744 0.822
O 0.353 0.755 0.667
O 0.908 0.700 0.038
O 0.093 0.792 0.470
O 0.510 0.891 0.144
O 0.492 0.603 0.355
O 0.787 0.854 0.295
O 0.197 0.629 0.219
O 0.351 0.036 0.412
O 0.656 0.446 0.090
O 0.893 0.432 0.260
O 0.108 0.055 0.243
O 0.789 0.560 0.548
O 0.199 0.954 0.935
Na has 6 O at 2.25–2.38 Å; Li has 5 or 6 O at 2.00–2.32 Å; Cr has 4 O at 1.58–1.79 Å; Cu has 6 O at 1.98–2.28 Å.
By those neighbours, no two Na share an anion; the Li polyhedra share edges with one another and form chains; the Cr polyhedra share corners with one another and form isolated groups; no two Cu share an anion. All the bonds between cations and anions together form a three-dimensional network.
Volume 11.40 Å³/atom. Energy +4.3 meV/atom above DFT's lowest, where the learned potential had +3.1 above its own lowest of these.
On the final k-mesh, 4×3×3, the largest force is 0.034 eV/Å.
The gap is 1.25 eV, and the smallest direct one 1.28 eV.
The valence top lies at k = (0.500, 0.333, 0.000) in the calculated cell's axes, and is 68% Cu d, 17% O p and 12% Cr d. Its inverse masses along x, y and z are 0.03, 0.04 and 0.08 per electron mass.
The conduction bottom lies at k = (0.000, 0.333, 0.333) in the calculated cell's axes, and is 74% Cr d and 22% O p. Its inverse masses along x, y and z are 0.25, 0.25 and 0.16 per electron mass.
The relaxation and the bands in r²SCAN+rVV10 took 12771 s on 16 CPU cores (AMD EPYC).
In our DFT code, on that code's own k-mesh, r²SCAN without rVV10 gives a gap of 1.24 eV and the hybrid with 23.7% exact exchange 2.69 eV. That share is 1/ε∞, with ε∞ = 4.22 from r²SCAN's linear response for S64, since this one's own ε∞ wasn't calculated. Adding the shift gives 2.71 eV.

S17, an ordered state, has 44 atoms in the cell that was calculated.
Relaxed:
P1; a 7.213, b 8.213, c 9.900, α 67.5, β 81.2, γ 87.6
Na 0.961 0.693 0.527
Li 0.275 0.574 0.997
Li 0.513 0.815 0.511
Li 0.806 0.089 0.992
Li 0.645 0.415 0.040
Li 0.046 0.326 0.492
Li 0.441 0.180 0.532
Cr 0.423 0.601 0.279
Cr 0.126 0.882 0.712
Cr 0.200 0.328 0.784
Cr 0.283 0.158 0.243
Cr 0.828 0.133 0.317
Cr 0.641 0.362 0.713
Cr 0.656 0.844 0.802
Cr 0.877 0.626 0.195
Cu 0.184 0.927 0.028
O 0.403 0.061 0.375
O 0.234 0.451 0.869
O 0.080 0.149 0.899
O 0.157 0.091 0.621
O 0.296 0.698 0.147
O 0.327 0.417 0.396
O 0.448 0.729 0.361
O 0.383 0.345 0.133
O 0.093 0.435 0.646
O 0.891 0.818 0.733
O 0.237 0.777 0.619
O 0.645 0.567 0.193
O 0.268 0.033 0.153
O 0.197 0.828 0.873
O 0.932 0.553 0.360
O 0.650 0.956 0.904
O 0.563 0.652 0.899
O 0.648 0.572 0.622
O 0.693 0.235 0.399
O 0.790 0.923 0.401
O 0.792 0.197 0.146
O 0.909 0.839 0.117
O 0.548 0.943 0.662
O 0.423 0.271 0.711
O 0.794 0.268 0.634
O 0.057 0.189 0.327
O 0.999 0.534 0.096
O 0.678 0.317 0.881
Na has 6 O at 2.25–2.59 Å; Li has 5 or 6 O at 1.96–2.31 Å; Cr has 4 O at 1.59–1.78 Å; Cu has 5 O at 1.93–2.08 Å.
By those neighbours, no two Na share an anion; the Li polyhedra share edges with one another and form isolated groups; the Cr polyhedra share corners with one another and form isolated groups; no two Cu share an anion. All the bonds between cations and anions together form a three-dimensional network.
Volume 12.17 Å³/atom. Energy +2.6 meV/atom above DFT's lowest, where the learned potential had +1.3 above its own lowest of these.
On the final k-mesh, 3×3×3, the largest force is 0.029 eV/Å.
The gap is 0.92 eV, and the smallest direct one 0.93 eV.
The valence top lies at k = (-0.333, 0.333, 0.333) in the calculated cell's axes, and is 59% Cu d, 19% Cr d and 19% O p. Its inverse masses along x, y and z are 0.02, 0.13 and 0.07 per electron mass.
The conduction bottom lies at k = (0.333, -0.333, 0.333) in the calculated cell's axes, and is 72% Cr d and 24% O p. Its inverse masses along x, y and z are 0.18, 0.09 and 0.13 per electron mass.
The relaxation and the bands in r²SCAN+rVV10 took 9795 s on 16 CPU cores (AMD EPYC).
In our DFT code, on that code's own k-mesh, r²SCAN without rVV10 gives a gap of 0.90 eV and the hybrid with 23.7% exact exchange 2.26 eV. That share is 1/ε∞, with ε∞ = 4.22 from r²SCAN's linear response for S64, since this one's own ε∞ wasn't calculated. Adding the shift gives 2.29 eV.

S18, an ordered state, has 44 atoms in the cell that was calculated.
Its relaxation, from the learned potential's structure, with the volume in Å³/atom, the pressure in GPa, the largest force in eV/Å and the energy in meV/atom above the last step's:
12.322 -3.12 0.633 +3.43
12.077 -2.11 0.643 +2.49
12.051 -0.06 0.135 +0.20
12.061 +0.11 0.159 +0.26
12.067 -0.11 0.097 +0.07
12.063 -0.22 0.093 +0.13
12.064 -0.14 0.044 +0.02
12.062 -0.16 0.067 +0.05
12.062 -0.10 0.012 0.00
Relaxed:
P1; a 7.619, b 8.327, c 9.900, α 86.2, β 68.7, γ 65.7
Na 0.212 0.778 0.235
Li 0.405 0.216 0.722
Li 0.803 0.219 0.752
Li 0.324 0.364 0.229
Li 0.602 0.773 0.274
Li 0.684 0.622 0.772
Li 0.241 0.919 0.742
Cr 0.813 0.410 0.444
Cr 0.169 0.152 0.042
Cr 0.268 0.569 0.935
Cr 0.753 0.894 0.564
Cr 0.824 0.859 0.958
Cr 0.185 0.588 0.562
Cr 0.247 0.115 0.441
Cr 0.732 0.427 0.061
Cu 0.755 0.092 0.261
O 0.725 0.287 0.395
O 0.340 0.159 0.095
O 0.736 0.436 0.619
O 0.254 0.099 0.868
O 0.905 0.002 0.871
O 0.239 0.407 0.636
O 0.417 0.377 0.850
O 0.718 0.071 0.649
O 0.372 0.707 0.874
O 0.535 0.884 0.608
O 0.225 0.556 0.107
O 0.858 0.901 0.389
O 0.032 0.648 0.909
O 0.909 0.700 0.620
O 0.654 0.845 0.909
O 0.268 0.714 0.610
O 0.743 0.905 0.135
O 0.273 0.549 0.387
O 0.753 0.596 0.375
O 0.056 0.028 0.135
O 0.301 0.931 0.358
O 0.581 0.624 0.138
O 0.460 0.138 0.400
O 0.639 0.285 0.141
O 0.131 0.115 0.614
O 0.772 0.415 0.888
O 0.089 0.298 0.378
O 0.966 0.365 0.085
Na has 6 O at 2.25–2.39 Å; Li has 4 to 6 O at 1.93–2.26 Å; Cr has 4 O at 1.59–1.79 Å; Cu has 6 O at 2.03–2.11 Å.
By those neighbours, no two Na share an anion; the Li polyhedra share corners and edges with one another and form isolated groups and sheets; the Cr polyhedra share corners with one another and form isolated groups; no two Cu share an anion. All the bonds between cations and anions together form a three-dimensional network.

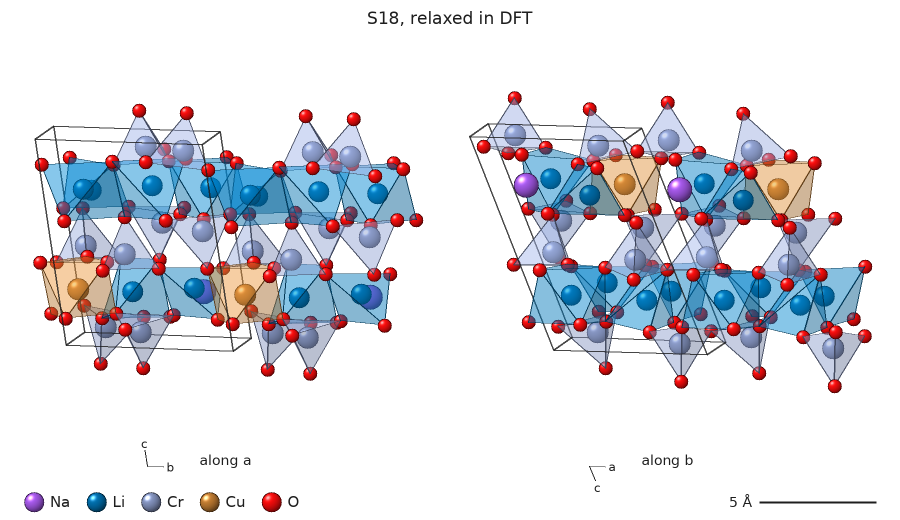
S18, relaxed in DFT, seen along a (left) and along b (right), with its conventional cell outlined. Polyhedra are drawn round Li, Cr and Cu, and the bonds of Na are left out.

Volume 12.06 Å³/atom. Energy +1.0 meV/atom above DFT's lowest, where the learned potential had +1.3 above its own lowest of these.
On the final k-mesh, 4×3×3, the largest force is 0.032 eV/Å.
The gap is 1.16 eV, and direct.
The valence top lies at k = (0.000, 0.000, 0.000) in the calculated cell's axes, and is 67% Cu d, 17% O p and 13% Cr d. Its inverse masses along x, y and z are 0.05, 0.01 and 0.07 per electron mass.
The conduction bottom lies at k = (0.000, 0.000, 0.000) in the calculated cell's axes, and is 72% Cr d and 24% O p. Its inverse masses along x, y and z are 0.30, 0.16 and 0.03 per electron mass.
The relaxation and the bands in r²SCAN+rVV10 took 15224 s on 16 CPU cores (AMD EPYC).
In our DFT code, on that code's own k-mesh, r²SCAN without rVV10 gives a gap of 1.13 eV and the hybrid with 23.7% exact exchange 2.68 eV. That share is 1/ε∞, with ε∞ = 4.22 from r²SCAN's linear response for S64, since this one's own ε∞ wasn't calculated. Adding the shift gives 2.71 eV.
The density of states per eV and atom, smeared by 0.1 eV, against the energy in eV from the valence top. An orbital's share counts only what lies in the atoms' spheres. Energies with no states are left out. Columns: total, O p, Cr d, Cu d.
-6.6: 0.12 0.06 0.03 0.00
-6.4: 0.44 0.23 0.13 0.00
-6.2: 0.58 0.30 0.17 0.00
-6.0: 0.52 0.25 0.15 0.00
-5.8: 0.93 0.45 0.26 0.01
-5.6: 1.09 0.53 0.30 0.01
-5.4: 1.01 0.49 0.28 0.02
-5.2: 0.95 0.47 0.27 0.01
-5.0: 0.94 0.47 0.25 0.01
-4.8: 0.83 0.42 0.20 0.01
-4.6: 0.81 0.42 0.19 0.01
-4.4: 0.85 0.45 0.19 0.01
-4.2: 0.75 0.42 0.14 0.01
-4.0: 0.64 0.38 0.08 0.01
-3.8: 0.61 0.38 0.05 0.01
-3.6: 0.72 0.45 0.05 0.01
-3.4: 0.68 0.43 0.04 0.01
-3.2: 0.55 0.36 0.03 0.01
-3.0: 0.62 0.41 0.03 0.01
-2.8: 0.66 0.44 0.02 0.02
-2.6: 0.79 0.55 0.02 0.02
-2.4: 0.91 0.64 0.02 0.02
-2.2: 0.95 0.68 0.02 0.02
-2.0: 0.87 0.64 0.01 0.01
-1.8: 0.78 0.59 0.01 0.01
-1.6: 0.46 0.35 0.01 0.00
-1.4: 0.05 0.04 0.00 0.00
-1.2: 0.05 0.01 0.00 0.04
-1.0: 0.36 0.06 0.01 0.27
-0.8: 0.27 0.04 0.01 0.20
-0.6: 0.01 0.00 0.00 0.01
-0.4: 0.01 0.00 0.00 0.01
-0.2: 0.20 0.03 0.04 0.12
0.0: 0.23 0.04 0.03 0.14
0.2: 0.02 0.00 0.00 0.01
1.0: 0.02 0.00 0.01 0.00
1.2: 0.43 0.10 0.27 0.00
1.4: 1.02 0.25 0.62 0.01
1.6: 0.95 0.25 0.56 0.02
1.8: 0.44 0.12 0.26 0.01
2.0: 0.63 0.17 0.38 0.01
2.2: 0.15 0.04 0.09 0.00
2.4: 0.19 0.04 0.12 0.00
2.6: 0.49 0.12 0.29 0.00
2.8: 0.22 0.05 0.13 0.00
3.0: 0.08 0.02 0.04 0.00
3.2: 0.45 0.12 0.24 0.00
3.4: 0.65 0.17 0.35 0.00
3.6: 0.87 0.24 0.45 0.00
3.8: 0.90 0.26 0.46 0.00
4.0: 0.87 0.26 0.44 0.00
4.2: 0.68 0.21 0.35 0.00
4.4: 0.05 0.02 0.03 0.00
6.2: 0.02 0.00 0.00 0.00
6.4: 0.04 0.00 0.00 0.00
6.6: 0.03 0.00 0.00 0.00
6.8: 0.04 0.00 0.00 0.00
7.0: 0.08 0.01 0.00 0.00
7.2: 0.05 0.01 0.00 0.00
7.4: 0.09 0.01 0.00 0.00
7.6: 0.08 0.01 0.00 0.00
7.8: 0.07 0.01 0.00 0.00
8.0: 0.09 0.01 0.00 0.00
8.2: 0.12 0.02 0.00 0.00
8.4: 0.09 0.01 0.00 0.00
8.6: 0.13 0.02 0.00 0.00
8.8: 0.12 0.02 0.00 0.00
9.0: 0.13 0.02 0.00 0.00
9.2: 0.18 0.03 0.00 0.00
9.4: 0.18 0.03 0.00 0.00

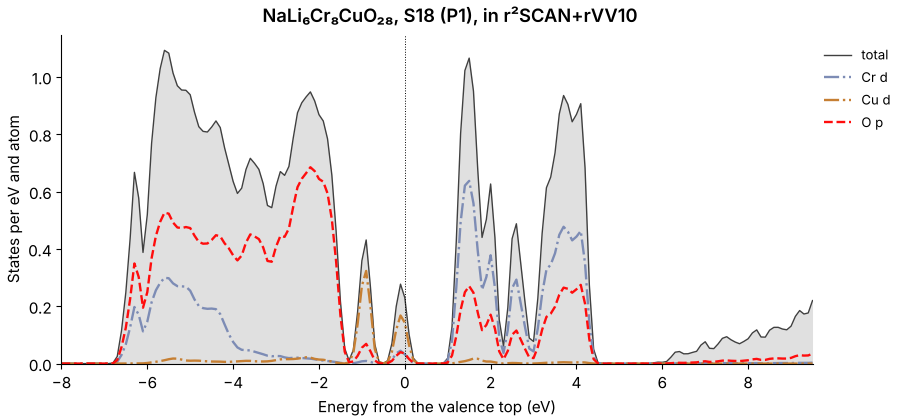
Density of states of S18, smeared by 0.1 eV. The gap on the k-mesh is 1.16 eV. The valence top has most weight on Cu d, and the conduction bottom on Cr d. No bands along a path were calculated for this cell of 44 atoms.

S21, an ordered state of polymorph S22, has 44 atoms in the cell that was calculated.
Relaxed:
P1; a 7.539, b 8.332, c 9.487, α 86.5, β 70.7, γ 82.5
Na 0.120 0.944 0.459
Li 0.586 0.422 0.978
Li 0.626 0.073 0.493
Li 0.690 0.434 0.506
Li 0.748 0.085 0.012
Li 0.195 0.938 0.006
Li 0.249 0.573 0.526
Cr 0.855 0.779 0.280
Cr 0.861 0.738 0.796
Cr 0.482 0.769 0.193
Cr 0.475 0.726 0.719
Cr 0.358 0.231 0.293
Cr 0.357 0.285 0.782
Cr 0.964 0.237 0.210
Cr 0.976 0.285 0.707
Cu 0.155 0.575 0.996
O 0.797 0.618 0.373
O 0.515 0.893 0.632
O 0.317 0.404 0.369
O 0.026 0.734 0.634
O 0.280 0.753 0.864
O 0.515 0.235 0.128
O 0.663 0.653 0.783
O 0.144 0.173 0.288
O 0.955 0.097 0.101
O 0.898 0.392 0.590
O 0.045 0.104 0.652
O 0.935 0.622 0.912
O 0.552 0.249 0.644
O 0.797 0.918 0.859
O 0.378 0.906 0.112
O 0.766 0.268 0.345
O 0.859 0.919 0.390
O 0.374 0.417 0.899
O 0.815 0.283 0.872
O 0.063 0.740 0.153
O 0.177 0.372 0.711
O 0.692 0.847 0.188
O 0.532 0.602 0.106
O 0.428 0.095 0.397
O 0.455 0.592 0.609
O 0.298 0.121 0.869
O 0.351 0.741 0.364
O 0.014 0.402 0.117
Na has 5 O at 2.21–2.42 Å; Li has 4 or 5 O at 1.91–2.32 Å; Cr has 4 O at 1.59–1.78 Å; Cu has 5 O at 1.97–2.05 Å.
By those neighbours, no two Na share an anion; the Li polyhedra share corners and edges with one another and form isolated groups; the Cr polyhedra share corners with one another and form isolated groups; no two Cu share an anion. All the bonds between cations and anions together form a three-dimensional network.
Volume 12.67 Å³/atom. Energy +5.5 meV/atom above DFT's lowest, where the learned potential had +1.5 above its own lowest of these.
On the final k-mesh, 4×3×3, the largest force is 0.026 eV/Å.
The gap is 0.90 eV, and the smallest direct one 0.92 eV.
The valence top lies at k = (0.000, 0.333, 0.000) in the calculated cell's axes, and is 60% Cu d, 20% O p and 17% Cr d. Its inverse masses along x, y and z are 0.10, 0.13 and 0.27 per electron mass.
The conduction bottom lies at k = (0.500, 0.333, 0.333) in the calculated cell's axes, and is 73% Cr d and 23% O p. Its inverse masses along x, y and z are 0.27, 0.08 and 0.05 per electron mass.
The relaxation and the bands in r²SCAN+rVV10 took 9597 s on 16 CPU cores (AMD EPYC).
In our DFT code, on that code's own k-mesh, r²SCAN without rVV10 gives a gap of 0.89 eV and the hybrid with 23.7% exact exchange 2.26 eV. That share is 1/ε∞, with ε∞ = 4.22 from r²SCAN's linear response for S64, since this one's own ε∞ wasn't calculated. Adding the shift gives 2.27 eV.

S22, an ordered state, has 44 atoms in the cell that was calculated.
Relaxed:
P1; a 7.298, b 8.273, c 9.456, α 89.0, β 74.2, γ 89.3
Na 0.697 0.062 0.017
Li 0.180 0.568 0.005
Li 0.575 0.434 0.979
Li 0.675 0.073 0.503
Li 0.655 0.435 0.492
Li 0.257 0.596 0.509
Li 0.075 0.930 0.478
Cr 0.840 0.768 0.267
Cr 0.916 0.720 0.798
Cr 0.427 0.783 0.191
Cr 0.499 0.737 0.729
Cr 0.387 0.234 0.311
Cr 0.341 0.270 0.771
Cr 0.992 0.231 0.228
Cr 0.922 0.279 0.691
Cu 0.147 0.934 0.989
O 0.794 0.256 0.354
O 0.559 0.908 0.653
O 0.373 0.399 0.402
O 0.046 0.737 0.629
O 0.302 0.759 0.860
O 0.510 0.265 0.142
O 0.677 0.671 0.810
O 0.159 0.160 0.319
O 0.969 0.097 0.108
O 0.780 0.596 0.340
O 0.919 0.107 0.614
O 0.986 0.575 0.884
O 0.530 0.252 0.636
O 0.925 0.888 0.883
O 0.368 0.930 0.097
O 0.869 0.422 0.593
O 0.865 0.895 0.389
O 0.370 0.410 0.882
O 0.775 0.280 0.855
O 0.038 0.754 0.134
O 0.154 0.321 0.698
O 0.662 0.834 0.186
O 0.427 0.614 0.110
O 0.477 0.090 0.386
O 0.467 0.612 0.607
O 0.297 0.100 0.859
O 0.288 0.777 0.358
O 0.063 0.399 0.148
Na has 6 O at 2.29–2.56 Å; Li has 4 to 6 O at 1.96–2.32 Å (uncounted ones from 2.38); Cr has 4 O at 1.59–1.77 Å; Cu has 6 O at 1.96–2.16 Å.
By those neighbours, no two Na share an anion; the Li polyhedra share corners and edges with one another and form isolated groups and chains; the Cr polyhedra share corners with one another and form isolated groups; no two Cu share an anion. All the bonds between cations and anions together form a three-dimensional network.
Volume 12.48 Å³/atom. Energy +3.1 meV/atom above DFT's lowest, where the learned potential had +1.5 above its own lowest of these.
On the final k-mesh, 4×3×3, the largest force is 0.024 eV/Å.
The gap is 0.90 eV, and the smallest direct one 0.93 eV.
The valence top lies at k = (0.000, 0.333, 0.000) in the calculated cell's axes, and is 60% Cu d, 20% O p and 17% Cr d. Its inverse masses along x, y and z are 0.07, 0.17 and 0.20 per electron mass.
The conduction bottom lies at k = (0.500, 0.333, 0.000) in the calculated cell's axes, and is 72% Cr d and 24% O p. Its inverse masses along x, y and z are 0.23, 0.02 and 0.21 per electron mass.
The relaxation and the bands in r²SCAN+rVV10 took 10251 s on 16 CPU cores (AMD EPYC), not counting earlier runs of it.
In our DFT code, on that code's own k-mesh, r²SCAN without rVV10 gives a gap of 0.89 eV and the hybrid with 23.7% exact exchange 2.25 eV. That share is 1/ε∞, with ε∞ = 4.22 from r²SCAN's linear response for S64, since this one's own ε∞ wasn't calculated. Adding the shift gives 2.26 eV.

S25, an ordered state of polymorph S64, has 44 atoms in the cell that was calculated.
Its relaxation, from the learned potential's structure, with the volume in Å³/atom, the pressure in GPa, the largest force in eV/Å and the energy in meV/atom above the last step's:
13.072 -2.79 1.573 +6.65
12.812 -2.05 1.584 +5.98
12.796 -1.49 0.474 +2.18
12.759 +0.31 0.285 +1.03
12.800 +0.22 0.190 +0.52
12.793 -0.46 0.279 +0.28
12.763 -0.11 0.090 +0.16
12.761 -0.03 0.048 +0.13
12.775 -0.06 0.045 +0.08
12.787 -0.20 0.049 +0.05
12.772 -0.20 0.036 0.00
Relaxed:
P1; a 7.344, b 8.277, c 10.083, α 113.5, β 91.0, γ 90.6
Na 0.574 0.307 0.216
Li 0.067 0.439 0.239
Li 0.451 0.712 0.773
Li 0.322 0.052 0.741
Li 0.577 0.940 0.236
Li 0.940 0.211 0.769
Li 0.816 0.532 0.717
Cr 0.793 0.959 0.953
Cr 0.727 0.507 0.038
Cr 0.975 0.795 0.543
Cr 0.537 0.772 0.475
Cr 0.294 0.466 0.966
Cr 0.233 0.015 0.050
Cr 0.463 0.292 0.543
Cr 0.028 0.241 0.454
Cu 0.187 0.816 0.269
O 0.703 0.771 0.849
O 0.838 0.424 0.133
O 0.082 0.974 0.645
O 0.432 0.857 0.376
O 0.509 0.407 0.012
O 0.245 0.342 0.501
O 0.189 0.577 0.117
O 0.345 0.968 0.903
O 0.080 0.695 0.390
O 0.435 0.816 0.626
O 0.798 0.088 0.869
O 0.709 0.715 0.127
O 0.957 0.666 0.625
O 0.542 0.564 0.387
O 0.181 0.287 0.872
O 0.323 0.915 0.147
O 0.568 0.477 0.635
O 0.930 0.328 0.356
O 0.014 0.925 0.002
O 0.760 0.859 0.507
O 0.679 0.043 0.099
O 0.825 0.462 0.885
O 0.564 0.183 0.394
O 0.919 0.282 0.603
O 0.320 0.585 0.876
O 0.236 0.225 0.146
O 0.450 0.178 0.640
O 0.051 0.030 0.363
Na has 6 O at 2.16–2.58 Å; Li has 5 O at 1.95–2.18 Å; Cr has 4 O at 1.59–1.77 Å; Cu has 5 O at 1.94–2.03 Å.
By those neighbours, no two Na share an anion; the Li polyhedra share edges with one another and form isolated groups and chains; the Cr polyhedra share corners with one another and form isolated groups; no two Cu share an anion. All the bonds between cations and anions together form a three-dimensional network.

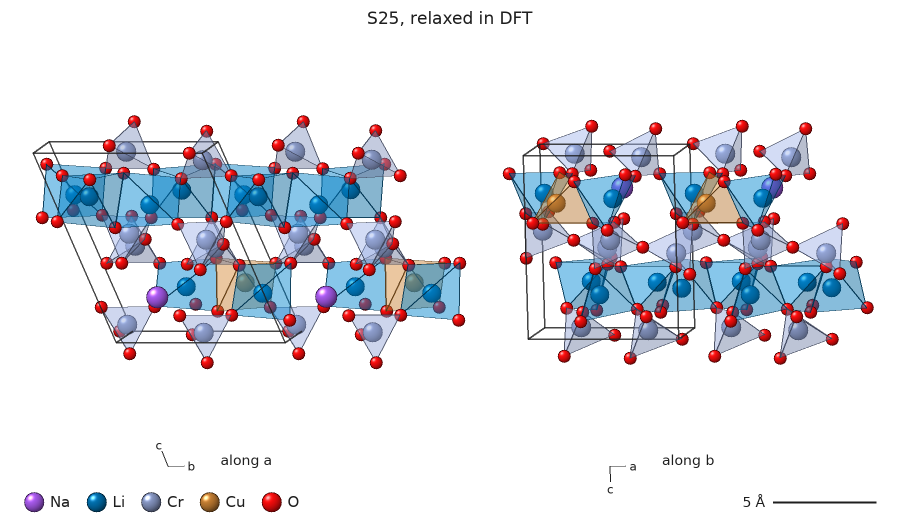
S25, relaxed in DFT, seen along a (left) and along b (right), with its conventional cell outlined. Polyhedra are drawn round Li, Cr and Cu, and the bonds of Na are left out.

Volume 12.77 Å³/atom. Energy +1.4 meV/atom above DFT's lowest, where the learned potential had +1.6 above its own lowest of these.
On the final k-mesh, 3×3×3, the largest force is 0.035 eV/Å.
The gap is 0.96 eV, and the smallest direct one 0.97 eV.
The valence top lies at k = (0.333, -0.333, 0.333) in the calculated cell's axes, and is 58% Cu d, 19% O p and 19% Cr d. Its inverse masses along x, y and z are 0.02, 0.10 and 0.07 per electron mass.
The conduction bottom lies at k = (-0.333, -0.333, 0.333) in the calculated cell's axes, and is 71% Cr d and 24% O p. Its inverse masses along x, y and z are 0.31, 0.16 and 0.07 per electron mass.
The relaxation and the bands in r²SCAN+rVV10 took 10763 s on 16 CPU cores (Intel(R) Xeon(R) Processor).
In our DFT code, on that code's own k-mesh, r²SCAN without rVV10 gives a gap of 0.94 eV and the hybrid with 23.7% exact exchange 2.28 eV. That share is 1/ε∞, with ε∞ = 4.22 from r²SCAN's linear response for S64, since this one's own ε∞ wasn't calculated. Adding the shift gives 2.29 eV.
The density of states per eV and atom, smeared by 0.1 eV, against the energy in eV from the valence top. An orbital's share counts only what lies in the atoms' spheres. Energies with no states are left out. Columns: total, O p, Cr d, Cu d.
-6.8: 0.05 0.02 0.01 0.00
-6.6: 0.46 0.24 0.14 0.00
-6.4: 0.54 0.29 0.17 0.00
-6.2: 0.31 0.16 0.09 0.00
-6.0: 0.76 0.37 0.22 0.01
-5.8: 0.95 0.46 0.27 0.01
-5.6: 1.06 0.51 0.30 0.01
-5.4: 1.08 0.53 0.30 0.01
-5.2: 1.07 0.53 0.30 0.01
-5.0: 0.95 0.48 0.25 0.01
-4.8: 0.92 0.48 0.22 0.01
-4.6: 0.84 0.44 0.19 0.01
-4.4: 0.62 0.34 0.13 0.01
-4.2: 0.49 0.29 0.06 0.01
-4.0: 0.61 0.37 0.05 0.01
-3.8: 0.68 0.42 0.04 0.01
-3.6: 0.76 0.49 0.04 0.01
-3.4: 0.73 0.48 0.03 0.01
-3.2: 0.64 0.42 0.03 0.01
-3.0: 0.66 0.45 0.02 0.01
-2.8: 0.80 0.55 0.02 0.02
-2.6: 0.70 0.49 0.02 0.02
-2.4: 0.78 0.56 0.01 0.02
-2.2: 0.95 0.70 0.01 0.02
-2.0: 0.88 0.67 0.01 0.01
-1.8: 0.63 0.49 0.01 0.01
-1.6: 0.15 0.12 0.00 0.00
-1.2: 0.15 0.02 0.00 0.11
-1.0: 0.30 0.04 0.01 0.23
-0.8: 0.20 0.03 0.01 0.14
-0.6: 0.13 0.02 0.01 0.09
-0.4: 0.13 0.02 0.01 0.08
-0.2: 0.04 0.01 0.01 0.02
0.0: 0.18 0.03 0.03 0.10
0.2: 0.02 0.00 0.00 0.01
0.8: 0.03 0.01 0.02 0.00
1.0: 0.41 0.09 0.26 0.00
1.2: 0.77 0.19 0.46 0.01
1.4: 0.77 0.19 0.46 0.01
1.6: 0.67 0.17 0.40 0.01
1.8: 0.52 0.13 0.31 0.01
2.0: 0.42 0.11 0.26 0.00
2.2: 0.45 0.11 0.27 0.00
2.4: 0.39 0.09 0.23 0.00
2.6: 0.11 0.03 0.07 0.00
2.8: 0.01 0.00 0.00 0.00
3.0: 0.21 0.05 0.11 0.00
3.2: 0.70 0.18 0.37 0.00
3.4: 0.82 0.22 0.43 0.00
3.6: 0.89 0.25 0.46 0.00
3.8: 0.97 0.28 0.50 0.00
4.0: 0.78 0.24 0.40 0.00
4.2: 0.16 0.05 0.08 0.00
5.4: 0.01 0.00 0.00 0.00
5.8: 0.03 0.00 0.00 0.00
6.0: 0.04 0.00 0.00 0.00
6.2: 0.04 0.00 0.00 0.00
6.4: 0.07 0.01 0.00 0.00
6.6: 0.04 0.00 0.00 0.00
6.8: 0.04 0.01 0.00 0.00
7.0: 0.09 0.01 0.00 0.00
7.2: 0.11 0.02 0.00 0.00
7.4: 0.09 0.01 0.00 0.00
7.6: 0.09 0.01 0.00 0.00
7.8: 0.14 0.02 0.00 0.00
8.0: 0.12 0.02 0.00 0.00
8.2: 0.10 0.02 0.00 0.00
8.4: 0.17 0.03 0.00 0.00
8.6: 0.16 0.02 0.00 0.00
8.8: 0.21 0.03 0.00 0.00
9.0: 0.19 0.03 0.00 0.00

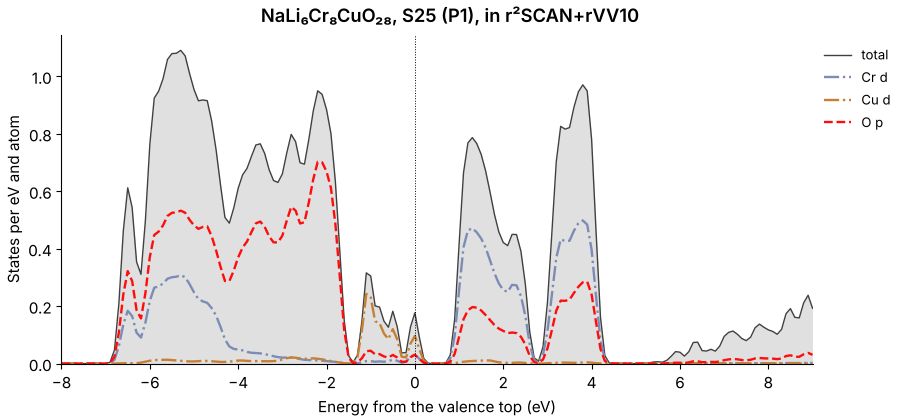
Density of states of S25, smeared by 0.1 eV. The gap on the k-mesh is 0.96 eV. The valence top has most weight on Cu d, and the conduction bottom on Cr d. No bands along a path were calculated for this cell of 44 atoms.

S34, an ordered state, has 44 atoms in the cell that was calculated.
Relaxed:
P1; a 7.766, b 8.050, c 10.102, α 75.2, β 76.5, γ 63.0
Na 0.325 0.223 0.259
Li 0.880 0.526 0.259
Li 0.636 0.286 0.009
Li 0.066 0.978 0.992
Li 0.431 0.086 0.751
Li 0.174 0.794 0.516
Li 0.593 0.473 0.504
Cr 0.823 0.132 0.301
Cr 0.424 0.636 0.206
Cr 0.684 0.864 0.040
Cr 0.148 0.366 0.957
Cr 0.397 0.611 0.805
Cr 0.833 0.163 0.704
Cr 0.065 0.429 0.541
Cr 0.560 0.898 0.468
Cu 0.791 0.704 0.746
O 0.872 0.359 0.605
O 0.096 0.450 0.375
O 0.081 0.366 0.121
O 0.004 0.960 0.365
O 0.462 0.445 0.156
O 0.252 0.814 0.137
O 0.780 0.326 0.351
O 0.617 0.081 0.363
O 0.860 0.154 0.135
O 0.843 0.149 0.865
O 0.907 0.807 0.050
O 0.213 0.161 0.919
O 0.975 0.526 0.873
O 0.546 0.063 0.093
O 0.639 0.675 0.151
O 0.650 0.881 0.882
O 0.588 0.881 0.628
O 0.616 0.558 0.831
O 0.988 0.971 0.651
O 0.616 0.210 0.678
O 0.248 0.807 0.854
O 0.353 0.418 0.910
O 0.389 0.621 0.644
O 0.378 0.613 0.373
O 0.255 0.272 0.607
O 0.695 0.700 0.415
O 0.337 0.962 0.452
O 0.997 0.633 0.589
Na has 6 O at 2.24–2.46 Å; Li has 5 or 6 O at 2.01–2.35 Å (uncounted ones from 2.42); Cr has 4 O at 1.58–1.78 Å; Cu has 5 O at 1.95–2.08 Å.
By those neighbours, no two Na share an anion; the Li polyhedra share corners and edges with one another and form isolated groups; the Cr polyhedra share corners with one another and form isolated groups; no two Cu share an anion. All the bonds between cations and anions together form a three-dimensional network.
Volume 12.25 Å³/atom. Energy +2.9 meV/atom above DFT's lowest, where the learned potential had +1.7 above its own lowest of these.
On the final k-mesh, 4×4×3, the largest force is 0.033 eV/Å.
The gap is 0.83 eV, and direct to within 0.005 eV.
The valence top lies at k = (0.500, 0.000, 0.000) in the calculated cell's axes, and is 60% Cu d, 18% Cr d and 18% O p. Its inverse masses along x, y and z are 0.21, 0.09 and 0.03 per electron mass.
The conduction bottom lies at k = (0.500, 0.000, 0.333) in the calculated cell's axes, and is 72% Cr d and 24% O p. Its inverse masses along x, y and z are 0.24, 0.13 and 0.08 per electron mass.
The relaxation and the bands in r²SCAN+rVV10 took 6142 s on 16 CPU cores (AMD EPYC).
In our DFT code, on that code's own k-mesh, r²SCAN without rVV10 gives a gap of 0.83 eV and the hybrid with 23.7% exact exchange 2.21 eV. That share is 1/ε∞, with ε∞ = 4.22 from r²SCAN's linear response for S64, since this one's own ε∞ wasn't calculated. Adding the shift gives 2.21 eV.

S35, an ordered state of polymorph S53, has 44 atoms in the cell that was calculated.
Relaxed:
P1; a 7.765, b 8.334, c 10.006, α 78.8, β 76.9, γ 62.4
Na 0.341 0.966 0.632
Li 0.878 0.253 0.649
Li 0.047 0.682 0.380
Li 0.712 0.072 0.363
Li 0.855 0.513 0.094
Li 0.427 0.746 0.163
Li 0.539 0.182 0.882
Cr 0.425 0.361 0.575
Cr 0.846 0.875 0.667
Cr 0.109 0.149 0.321
Cr 0.666 0.583 0.425
Cr 0.905 0.877 0.081
Cr 0.334 0.398 0.171
Cr 0.595 0.643 0.835
Cr 0.139 0.119 0.925
Cu 0.200 0.566 0.870
O 0.642 0.390 0.521
O 0.477 0.162 0.534
O 0.100 0.139 0.485
O 0.078 0.134 0.777
O 0.988 0.677 0.023
O 0.040 0.733 0.732
O 0.763 0.074 0.721
O 0.287 0.971 0.258
O 0.904 0.174 0.290
O 0.091 0.950 0.038
O 0.898 0.888 0.501
O 0.664 0.798 0.718
O 0.871 0.562 0.453
O 0.488 0.761 0.484
O 0.847 0.860 0.248
O 0.719 0.022 0.013
O 0.619 0.643 0.992
O 0.663 0.590 0.262
O 0.256 0.515 0.495
O 0.520 0.251 0.238
O 0.275 0.600 0.209
O 0.721 0.445 0.783
O 0.366 0.713 0.822
O 0.357 0.375 0.741
O 0.380 0.392 0.003
O 0.135 0.347 0.236
O 0.372 0.054 0.908
O 0.021 0.312 0.987
Na has 6 O at 2.20–2.52 Å; Li has 4 or 5 O at 1.92–2.20 Å; Cr has 4 O at 1.59–1.78 Å; Cu has 5 O at 1.96–2.08 Å.
By those neighbours, no two Na share an anion; the Li polyhedra share corners and edges with one another and form isolated groups; the Cr polyhedra share corners with one another and form isolated groups; no two Cu share an anion. All the bonds between cations and anions together form a three-dimensional network.
Volume 12.64 Å³/atom. Energy +4.8 meV/atom above DFT's lowest, where the learned potential had +1.8 above its own lowest of these.
On the final k-mesh, 4×3×3, the largest force is 0.029 eV/Å.
The gap is 0.85 eV, and direct.
The valence top lies at k = (0.500, 0.333, 0.000) in the calculated cell's axes, and is 60% Cu d, 20% O p and 16% Cr d. Its inverse masses along x, y and z are 0.21, 0.13 and 0.25 per electron mass.
The conduction bottom lies at k = (0.500, 0.333, 0.000) in the calculated cell's axes, and is 72% Cr d and 23% O p. Its inverse masses along x, y and z are 0.34, 0.02 and 0.10 per electron mass.
The relaxation and the bands in r²SCAN+rVV10 took 8291 s on 16 CPU cores (AMD EPYC).
In our DFT code, on that code's own k-mesh, r²SCAN without rVV10 gives a gap of 0.87 eV and the hybrid with 23.7% exact exchange 2.20 eV. That share is 1/ε∞, with ε∞ = 4.22 from r²SCAN's linear response for S64, since this one's own ε∞ wasn't calculated. Adding the shift gives 2.19 eV.

S38, an ordered state, has 44 atoms in the cell that was calculated.
Its relaxation, from the learned potential's structure, with the volume in Å³/atom, the pressure in GPa, the largest force in eV/Å and the energy in meV/atom above the last step's:
12.518 -2.82 0.619 +3.41
12.270 -1.90 0.626 +2.55
12.212 +0.14 0.091 +0.21
12.241 +0.08 0.067 +0.12
12.229 -0.01 0.046 +0.03
12.216 0.00 0.083 +0.06
12.231 -0.02 0.020 0.00
Relaxed:
P1; a 6.648, b 7.684, c 11.507, α 105.7, β 103.3, γ 97.9
Na 0.387 0.014 0.346
Li 0.426 0.248 0.839
Li 0.906 0.566 0.336
Li 0.095 0.255 0.187
Li 0.917 0.770 0.815
Li 0.581 0.688 0.155
Li 0.113 0.429 0.706
Cr 0.063 0.962 0.596
Cr 0.045 0.642 0.096
Cr 0.433 0.588 0.401
Cr 0.452 0.817 0.876
Cr 0.586 0.382 0.626
Cr 0.525 0.220 0.090
Cr 0.917 0.161 0.398
Cr 0.973 0.231 0.906
Cu 0.597 0.970 0.664
O 0.033 0.799 0.471
O 0.955 0.688 0.970
O 0.461 0.800 0.487
O 0.550 0.745 0.990
O 0.215 0.700 0.800
O 0.094 0.135 0.323
O 0.286 0.754 0.165
O 0.439 0.407 0.721
O 0.027 0.164 0.555
O 0.442 0.050 0.942
O 0.603 0.808 0.781
O 0.190 0.510 0.313
O 0.894 0.685 0.188
O 0.304 0.004 0.686
O 0.585 0.164 0.569
O 0.501 0.405 0.053
O 0.859 0.360 0.414
O 0.010 0.046 0.937
O 0.727 0.203 0.827
O 0.596 0.583 0.316
O 0.769 0.227 0.156
O 0.886 0.911 0.667
O 0.475 0.451 0.498
O 0.038 0.400 0.053
O 0.131 0.290 0.827
O 0.713 0.995 0.329
O 0.377 0.182 0.178
O 0.825 0.497 0.695
Na has 6 O at 2.25–2.62 Å; Li has 5 or 6 O at 1.95–2.33 Å; Cr has 4 O at 1.59–1.78 Å; Cu has 6 O at 2.01–2.12 Å.
By those neighbours, no two Na share an anion; the Li polyhedra share corners and edges with one another and form isolated groups; the Cr polyhedra share corners with one another and form isolated groups; no two Cu share an anion. All the bonds between cations and anions together form a three-dimensional network.

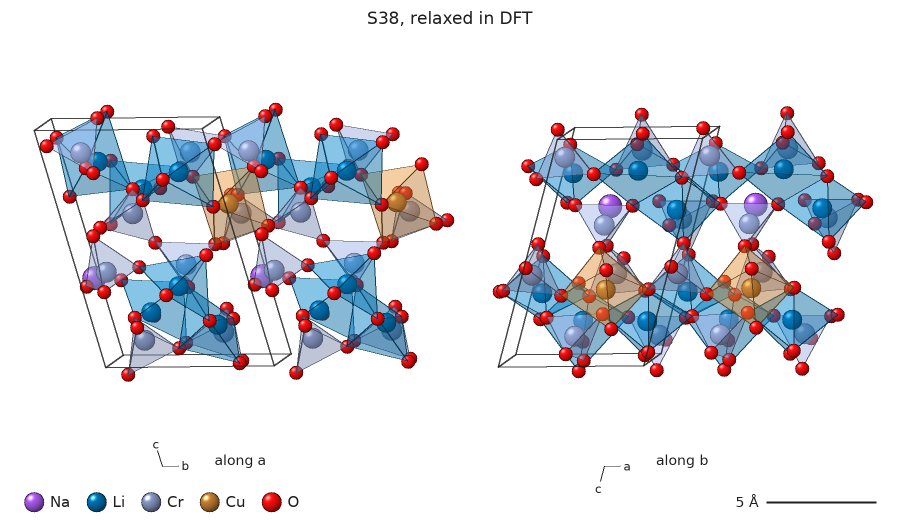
S38, relaxed in DFT, seen along a (left) and along b (right), with its conventional cell outlined. Polyhedra are drawn round Li, Cr and Cu, and the bonds of Na are left out.

Volume 12.23 Å³/atom. Energy +1.2 meV/atom above DFT's lowest, where the learned potential had +1.9 above its own lowest of these.
On the final k-mesh, 4×3×2, the largest force is 0.064 eV/Å.
The gap is 1.02 eV, and the smallest direct one 1.06 eV.
The valence top lies at k = (0.500, 0.000, 0.000) in the calculated cell's axes, and is 64% Cu d, 21% O p and 12% Cr d. Its inverse masses along x, y and z are 0.06, 0.15 and 0.01 per electron mass.
The conduction bottom lies at k = (0.000, 0.333, 0.000) in the calculated cell's axes, and is 71% Cr d and 23% O p. Its inverse masses along x, y and z are 0.09, 0.03 and 0.17 per electron mass.
The relaxation and the bands in r²SCAN+rVV10 took 6592 s on 16 CPU cores (AMD EPYC).
In our DFT code, on that code's own k-mesh, r²SCAN without rVV10 gives a gap of 1.00 eV and the hybrid with 23.7% exact exchange 2.44 eV. That share is 1/ε∞, with ε∞ = 4.22 from r²SCAN's linear response for S64, since this one's own ε∞ wasn't calculated. Adding the shift gives 2.45 eV.
The density of states per eV and atom, smeared by 0.1 eV, against the energy in eV from the valence top. An orbital's share counts only what lies in the atoms' spheres. Energies with no states are left out. Columns: total, O p, Cr d, Cu d.
-6.8: 0.10 0.05 0.03 0.00
-6.6: 0.36 0.19 0.10 0.00
-6.4: 0.47 0.25 0.13 0.00
-6.2: 0.41 0.21 0.11 0.00
-6.0: 0.74 0.36 0.20 0.01
-5.8: 0.86 0.41 0.23 0.01
-5.6: 0.95 0.46 0.26 0.01
-5.4: 1.07 0.52 0.29 0.01
-5.2: 1.01 0.50 0.28 0.01
-5.0: 0.91 0.45 0.24 0.01
-4.8: 0.84 0.43 0.21 0.01
-4.6: 0.89 0.46 0.22 0.01
-4.4: 0.75 0.40 0.16 0.01
-4.2: 0.61 0.35 0.10 0.01
-4.0: 0.56 0.34 0.06 0.01
-3.8: 0.67 0.41 0.06 0.01
-3.6: 0.68 0.43 0.04 0.01
-3.4: 0.75 0.49 0.04 0.01
-3.2: 0.71 0.46 0.03 0.01
-3.0: 0.65 0.44 0.02 0.01
-2.8: 0.64 0.44 0.02 0.02
-2.6: 0.70 0.48 0.02 0.02
-2.4: 0.87 0.62 0.02 0.02
-2.2: 0.94 0.69 0.02 0.02
-2.0: 0.93 0.69 0.01 0.02
-1.8: 0.67 0.51 0.01 0.01
-1.6: 0.37 0.28 0.00 0.01
-1.4: 0.02 0.01 0.00 0.00
-1.2: 0.09 0.01 0.00 0.07
-1.0: 0.49 0.08 0.01 0.37
-0.8: 0.10 0.02 0.00 0.07
-0.4: 0.02 0.00 0.00 0.01
-0.2: 0.22 0.04 0.03 0.13
0.0: 0.20 0.04 0.03 0.12
0.2: 0.01 0.00 0.00 0.01
0.8: 0.01 0.00 0.01 0.00
1.0: 0.23 0.05 0.14 0.00
1.2: 0.66 0.15 0.40 0.01
1.4: 0.80 0.20 0.47 0.01
1.6: 0.65 0.17 0.38 0.01
1.8: 0.67 0.17 0.41 0.01
2.0: 0.57 0.15 0.34 0.01
2.2: 0.31 0.08 0.19 0.00
2.4: 0.35 0.08 0.21 0.00
2.6: 0.30 0.07 0.18 0.00
2.8: 0.02 0.00 0.01 0.00
3.0: 0.11 0.03 0.06 0.00
3.2: 0.54 0.14 0.29 0.00
3.4: 0.69 0.18 0.36 0.00
3.6: 0.76 0.21 0.39 0.00
3.8: 1.02 0.29 0.52 0.00
4.0: 1.08 0.33 0.55 0.00
4.2: 0.35 0.11 0.18 0.00
4.4: 0.01 0.00 0.01 0.00
5.6: 0.01 0.00 0.00 0.00
6.0: 0.02 0.00 0.00 0.00
6.2: 0.05 0.00 0.00 0.00
6.4: 0.05 0.00 0.00 0.00
6.6: 0.05 0.01 0.00 0.00
6.8: 0.04 0.01 0.00 0.00
7.0: 0.08 0.01 0.00 0.00
7.2: 0.09 0.01 0.00 0.00
7.4: 0.11 0.01 0.00 0.00
7.6: 0.08 0.01 0.00 0.00
7.8: 0.08 0.01 0.00 0.00
8.0: 0.14 0.02 0.00 0.00
8.2: 0.11 0.02 0.00 0.00
8.4: 0.12 0.02 0.00 0.00
8.6: 0.14 0.02 0.00 0.00
8.8: 0.15 0.02 0.00 0.00
9.0: 0.18 0.03 0.00 0.00
9.2: 0.14 0.02 0.00 0.00
9.4: 0.19 0.03 0.00 0.00

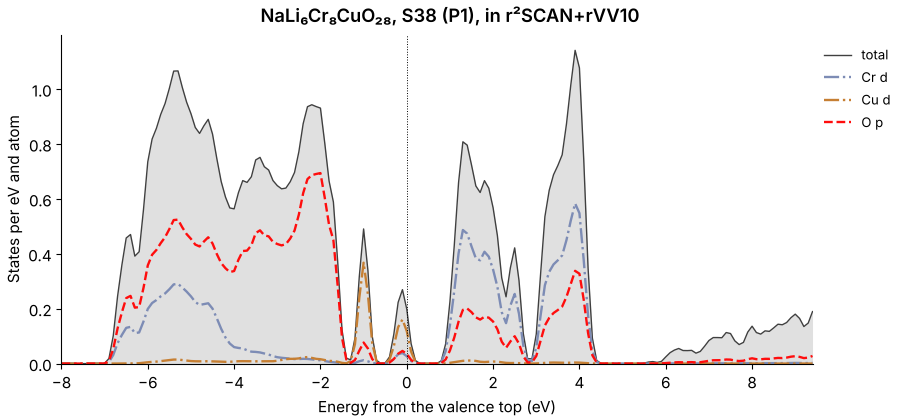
Density of states of S38, smeared by 0.1 eV. The gap on the k-mesh is 1.02 eV. The valence top has most weight on Cu d, and the conduction bottom on Cr d. No bands along a path were calculated for this cell of 44 atoms.

S39, an ordered state, has 44 atoms in the cell that was calculated.
Its relaxation, from the learned potential's structure, with the volume in Å³/atom, the pressure in GPa, the largest force in eV/Å and the energy in meV/atom above the last step's:
12.405 -2.79 0.663 +4.59
12.158 -1.93 0.660 +3.97
12.118 -0.53 0.309 +1.77
12.192 +0.49 0.323 +1.83
12.181 +0.05 0.123 +0.81
12.176 -0.15 0.343 +0.69
12.153 +0.10 0.118 +0.41
12.174 -0.31 0.380 +0.27
12.176 -0.11 0.085 +0.16
12.165 -0.04 0.133 +0.11
12.168 -0.08 0.275 +0.04
12.174 -0.04 0.051 +0.02
12.174 -0.05 0.059 +0.01
12.179 -0.06 0.019 0.00
Relaxed:
P1; a 6.654, b 7.716, c 11.038, α 106.7, β 90.0, γ 98.7
Na 0.593 0.834 0.902
Li 0.883 0.664 0.064
Li 0.886 0.147 0.461
Li 0.108 0.339 0.930
Li 0.388 0.220 0.100
Li 0.125 0.875 0.548
Li 0.371 0.568 0.403
Cr 0.870 0.508 0.344
Cr 0.638 0.900 0.630
Cr 0.897 0.130 0.158
Cr 0.605 0.303 0.853
Cr 0.374 0.086 0.373
Cr 0.138 0.508 0.656
Cr 0.391 0.674 0.149
Cr 0.094 0.886 0.850
Cu 0.626 0.449 0.585
O 0.076 0.636 0.417
O 0.440 0.841 0.534
O 0.942 0.940 0.173
O 0.581 0.419 0.754
O 0.672 0.540 0.430
O 0.840 0.959 0.559
O 0.296 0.938 0.940
O 0.180 0.631 0.067
O 0.896 0.276 0.316
O 0.596 0.070 0.766
O 0.074 0.219 0.084
O 0.414 0.310 0.943
O 0.833 0.547 0.213
O 0.669 0.729 0.682
O 0.571 0.179 0.472
O 0.918 0.397 0.588
O 0.401 0.512 0.213
O 0.028 0.066 0.827
O 0.168 0.064 0.450
O 0.322 0.463 0.559
O 0.816 0.384 0.934
O 0.677 0.106 0.087
O 0.414 0.875 0.275
O 0.137 0.747 0.696
O 0.579 0.690 0.059
O 0.915 0.777 0.912
O 0.352 0.214 0.285
O 0.176 0.455 0.782
Na has 6 O at 2.24–2.67 Å; Li has 5 or 6 O at 1.97–2.37 Å; Cr has 4 O at 1.58–1.78 Å; Cu has 6 O at 1.97–2.09 Å.
By those neighbours, no two Na share an anion; the Li polyhedra share corners and edges with one another and form isolated groups; the Cr polyhedra share corners with one another and form isolated groups; no two Cu share an anion. All the bonds between cations and anions together form a three-dimensional network.

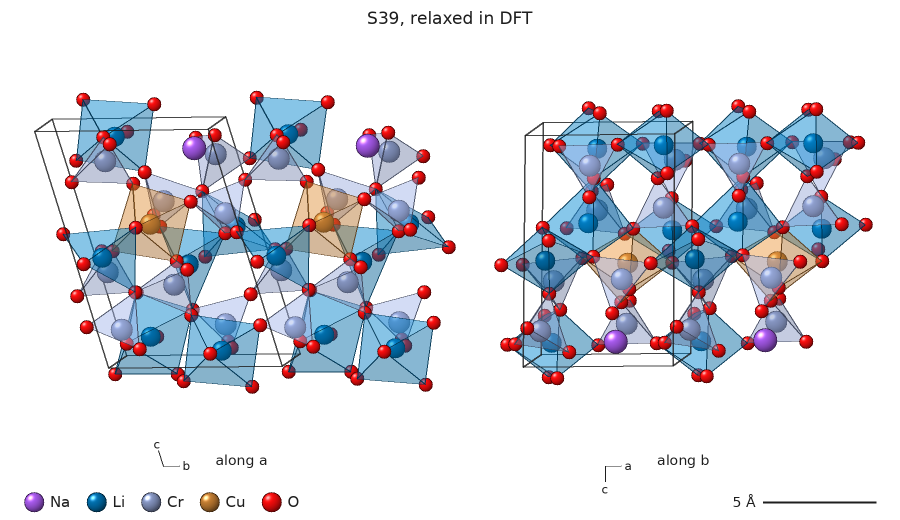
S39, relaxed in DFT, seen along a (left) and along b (right), with its conventional cell outlined. Polyhedra are drawn round Li, Cr and Cu, and the bonds of Na are left out.

Volume 12.18 Å³/atom. Energy +0.5 meV/atom above DFT's lowest, where the learned potential had +1.9 above its own lowest of these.
On the final k-mesh, 4×3×2, the largest force is 0.027 eV/Å.
The gap is 1.04 eV, and direct to within 0.005 eV.
The valence top lies at k = (0.500, 0.333, 0.000) in the calculated cell's axes, and is 63% Cu d, 18% O p and 15% Cr d. Its inverse masses along x, y and z are 0.04, 0.01 and 0.01 per electron mass.
The conduction bottom lies at k = (0.500, 0.333, 0.500) in the calculated cell's axes, and is 72% Cr d and 22% O p. Its inverse masses along x, y and z are 0.12, 0.17 and 0.02 per electron mass.
The relaxation and the bands in r²SCAN+rVV10 took 13749 s on 16 CPU cores (Intel(R) Xeon(R) Processor).
In our DFT code, on that code's own k-mesh, r²SCAN without rVV10 gives a gap of 1.03 eV and the hybrid with 23.7% exact exchange 2.41 eV. That share is 1/ε∞, with ε∞ = 4.22 from r²SCAN's linear response for S64, since this one's own ε∞ wasn't calculated. Adding the shift gives 2.42 eV.
The density of states per eV and atom, smeared by 0.1 eV, against the energy in eV from the valence top. An orbital's share counts only what lies in the atoms' spheres. Energies with no states are left out. Columns: total, O p, Cr d, Cu d.
-6.8: 0.07 0.04 0.02 0.00
-6.6: 0.41 0.21 0.12 0.00
-6.4: 0.36 0.19 0.10 0.00
-6.2: 0.45 0.23 0.13 0.00
-6.0: 0.72 0.35 0.20 0.01
-5.8: 0.88 0.42 0.24 0.01
-5.6: 1.00 0.48 0.27 0.01
-5.4: 1.03 0.50 0.27 0.01
-5.2: 1.01 0.50 0.27 0.01
-5.0: 0.96 0.48 0.26 0.01
-4.8: 0.91 0.46 0.23 0.01
-4.6: 0.79 0.41 0.19 0.01
-4.4: 0.70 0.37 0.16 0.01
-4.2: 0.59 0.33 0.10 0.01
-4.0: 0.58 0.34 0.06 0.01
-3.8: 0.67 0.41 0.06 0.01
-3.6: 0.74 0.47 0.05 0.01
-3.4: 0.76 0.49 0.04 0.01
-3.2: 0.63 0.41 0.03 0.01
-3.0: 0.64 0.43 0.02 0.01
-2.8: 0.69 0.47 0.02 0.02
-2.6: 0.75 0.52 0.02 0.02
-2.4: 0.80 0.57 0.02 0.02
-2.2: 0.86 0.63 0.01 0.02
-2.0: 0.92 0.68 0.01 0.02
-1.8: 0.73 0.55 0.01 0.01
-1.6: 0.38 0.29 0.00 0.00
-1.4: 0.04 0.03 0.00 0.00
-1.2: 0.08 0.01 0.00 0.06
-1.0: 0.46 0.07 0.01 0.34
-0.8: 0.14 0.03 0.00 0.10
-0.2: 0.17 0.03 0.03 0.10
0.0: 0.27 0.05 0.04 0.16
0.2: 0.02 0.00 0.00 0.01
0.8: 0.01 0.00 0.00 0.00
1.0: 0.19 0.04 0.12 0.00
1.2: 0.64 0.15 0.39 0.01
1.4: 0.84 0.21 0.50 0.01
1.6: 0.56 0.15 0.33 0.01
1.8: 0.67 0.17 0.41 0.01
2.0: 0.62 0.17 0.37 0.01
2.2: 0.44 0.11 0.26 0.01
2.4: 0.27 0.06 0.16 0.00
2.6: 0.28 0.07 0.17 0.00
2.8: 0.03 0.01 0.02 0.00
3.0: 0.14 0.04 0.08 0.00
3.2: 0.59 0.16 0.32 0.00
3.4: 0.58 0.16 0.31 0.00
3.6: 0.75 0.21 0.39 0.00
3.8: 0.96 0.28 0.49 0.00
4.0: 0.99 0.30 0.50 0.00
4.2: 0.46 0.14 0.23 0.00
4.4: 0.06 0.02 0.03 0.00
5.6: 0.01 0.00 0.00 0.00
5.8: 0.01 0.00 0.00 0.00
6.0: 0.03 0.00 0.00 0.00
6.2: 0.04 0.00 0.00 0.00
6.4: 0.06 0.01 0.00 0.00
6.6: 0.05 0.01 0.00 0.00
6.8: 0.04 0.01 0.00 0.00
7.0: 0.09 0.01 0.00 0.00
7.2: 0.12 0.02 0.00 0.00
7.4: 0.09 0.01 0.00 0.00
7.6: 0.06 0.01 0.00 0.00
7.8: 0.08 0.01 0.00 0.00
8.0: 0.17 0.02 0.00 0.00
8.2: 0.10 0.01 0.00 0.00
8.4: 0.14 0.02 0.00 0.00
8.6: 0.11 0.02 0.00 0.00
8.8: 0.11 0.02 0.00 0.00
9.0: 0.16 0.02 0.00 0.00
9.2: 0.20 0.03 0.00 0.00
9.4: 0.17 0.03 0.00 0.00

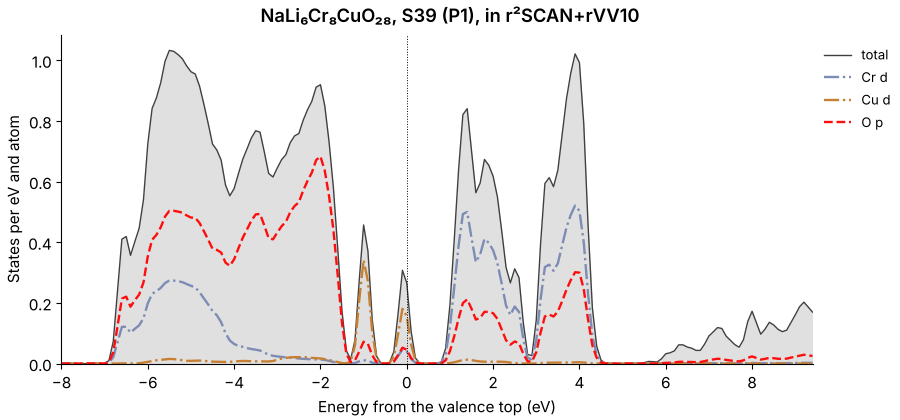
Density of states of S39, smeared by 0.1 eV. The gap on the k-mesh is 1.04 eV. The valence top has most weight on Cu d, and the conduction bottom on Cr d. No bands along a path were calculated for this cell of 44 atoms.

S53, an ordered state, has 44 atoms in the cell that was calculated.
The relaxation didn't finish. Its last structure:
P1; a 7.823, b 8.338, c 10.022, α 78.8, β 76.4, γ 62.5
Na 0.758 0.910 0.876
Li 0.682 0.143 0.337
Li 0.890 0.312 0.637
Li 0.563 0.702 0.620
Li 0.219 0.627 0.852
Li 0.387 0.810 0.140
Li 0.047 0.202 0.121
Cr 0.987 0.744 0.178
Cr 0.970 0.763 0.574
Cr 0.198 0.011 0.420
Cr 0.259 0.004 0.834
Cr 0.514 0.232 0.672
Cr 0.421 0.301 0.082
Cr 0.670 0.519 0.929
Cr 0.757 0.492 0.333
Cu 0.259 0.363 0.415
O 0.944 0.558 0.269
O 0.194 0.708 0.207
O 0.103 0.572 0.506
O 0.742 0.819 0.583
O 0.818 0.929 0.236
O 0.258 0.021 0.253
O 0.707 0.496 0.500
O 0.014 0.939 0.467
O 0.382 0.872 0.490
O 0.333 0.806 0.784
O 0.076 0.150 0.766
O 0.116 0.214 0.472
O 0.496 0.234 0.512
O 0.019 0.744 0.725
O 0.448 0.071 0.783
O 0.737 0.168 0.688
O 0.586 0.117 0.025
O 0.209 0.335 0.062
O 0.378 0.429 0.724
O 0.736 0.513 0.764
O 0.202 0.997 0.001
O 0.456 0.486 0.980
O 0.838 0.361 0.005
O 0.829 0.288 0.292
O 0.569 0.631 0.267
O 0.617 0.715 0.974
O 0.998 0.747 0.014
O 0.434 0.299 0.245
Na has 6 O at 2.22–2.54 Å; Li has 4 or 5 O at 1.94–2.23 Å; Cr has 4 O at 1.59–1.77 Å; Cu has 4 O at 1.87–2.04 Å.
By those neighbours, no two Na share an anion; the Li polyhedra share corners and edges with one another and form isolated groups; the Cr polyhedra share corners with one another and form isolated groups; no two Cu share an anion. All the bonds between cations and anions together form a three-dimensional network.
Volume 12.74 Å³/atom. Energy +7.8 meV/atom above DFT's lowest, where the learned potential had +2.2 above its own lowest of these.
On the final k-mesh, 4×3×3, the largest force is 0.039 eV/Å.
The gap is 1.07 eV, and direct.
The valence top lies at k = (0.250, 0.333, 0.000) in the calculated cell's axes, and is 68% Cu d, 19% O p and 9% Cr d. Its inverse masses along x, y and z are 0.02, 0.07 and 0.05 per electron mass.
The conduction bottom lies at k = (0.250, 0.333, 0.000) in the calculated cell's axes, and is 72% Cr d and 25% O p. Its inverse masses along x, y and z are 0.13, 0.14 and 0.27 per electron mass.
The relaxation and the bands in r²SCAN+rVV10 took 11053 s on 16 CPU cores (AMD EPYC).
In our DFT code, on that code's own k-mesh, r²SCAN without rVV10 gives a gap of 1.07 eV and the hybrid with 23.7% exact exchange 2.60 eV. That share is 1/ε∞, with ε∞ = 4.22 from r²SCAN's linear response for S64, since this one's own ε∞ wasn't calculated. Adding the shift gives 2.60 eV.

S59, an ordered state of polymorph S38, has 44 atoms in the cell that was calculated.
Relaxed:
P1; a 6.623, b 7.671, c 11.502, α 105.1, β 103.4, γ 98.0
Na 0.390 0.020 0.346
Li 0.425 0.240 0.833
Li 0.907 0.561 0.335
Li 0.094 0.253 0.184
Li 0.593 0.963 0.661
Li 0.921 0.774 0.817
Li 0.116 0.432 0.707
Cr 0.063 0.955 0.596
Cr 0.048 0.644 0.098
Cr 0.433 0.592 0.396
Cr 0.459 0.820 0.886
Cr 0.588 0.384 0.622
Cr 0.526 0.222 0.090
Cr 0.915 0.155 0.396
Cr 0.974 0.236 0.906
Cu 0.578 0.693 0.163
O 0.030 0.790 0.472
O 0.961 0.695 0.974
O 0.459 0.802 0.477
O 0.559 0.756 0.006
O 0.223 0.699 0.809
O 0.095 0.135 0.323
O 0.297 0.754 0.169
O 0.435 0.406 0.714
O 0.023 0.155 0.553
O 0.442 0.052 0.943
O 0.612 0.807 0.794
O 0.189 0.508 0.310
O 0.892 0.686 0.189
O 0.304 0.999 0.684
O 0.589 0.169 0.566
O 0.499 0.408 0.052
O 0.854 0.353 0.411
O 0.008 0.050 0.938
O 0.729 0.215 0.831
O 0.595 0.588 0.307
O 0.772 0.231 0.155
O 0.894 0.903 0.670
O 0.485 0.457 0.494
O 0.045 0.404 0.053
O 0.132 0.290 0.826
O 0.712 0.987 0.323
O 0.378 0.184 0.179
O 0.828 0.500 0.694
Na has 6 O at 2.24–2.55 Å; Li has 5 or 6 O at 1.95–2.41 Å; Cr has 4 O at 1.58–1.78 Å; Cu has 5 O at 1.97–2.15 Å.
By those neighbours, no two Na share an anion; the Li polyhedra share corners and edges with one another and form isolated groups and chains; the Cr polyhedra share corners with one another and form isolated groups; no two Cu share an anion. All the bonds between cations and anions together form a three-dimensional network.
Volume 12.19 Å³/atom. Energy +2.3 meV/atom above DFT's lowest, where the learned potential had +2.3 above its own lowest of these.
On the final k-mesh, 4×3×2, the largest force is 0.027 eV/Å.
The gap is 0.85 eV, and the smallest direct one 0.87 eV.
The valence top lies at k = (-0.250, 0.333, 0.000) in the calculated cell's axes, and is 60% Cu d, 19% Cr d and 18% O p. Its inverse masses along x, y and z are 0.08, 0.04 and 0.03 per electron mass.
The conduction bottom lies at k = (0.000, 0.000, 0.000) in the calculated cell's axes, and is 72% Cr d and 24% O p. Its inverse masses along x, y and z are 0.12, 0.08 and 0.39 per electron mass.
The relaxation and the bands in r²SCAN+rVV10 took 8912 s on 16 CPU cores (AMD EPYC).
In our DFT code, on that code's own k-mesh, r²SCAN without rVV10 gives a gap of 0.85 eV and the hybrid with 23.7% exact exchange 2.16 eV. That share is 1/ε∞, with ε∞ = 4.22 from r²SCAN's linear response for S64, since this one's own ε∞ wasn't calculated. Adding the shift gives 2.17 eV.

S64, an ordered state, has 44 atoms in the cell that was calculated.
Its relaxation, from the learned potential's structure, with the volume in Å³/atom, the pressure in GPa, the largest force in eV/Å and the energy in meV/atom above the last step's:
13.067 -2.78 1.307 +6.74
12.807 -2.05 1.313 +6.01
12.769 -0.95 0.414 +2.33
12.767 +0.36 0.317 +1.92
12.785 -0.04 0.169 +1.40
12.754 -0.24 0.119 +1.33
12.757 -0.17 0.083 +1.28
12.754 -0.02 0.083 +1.22
12.751 -0.11 0.090 +1.08
12.742 -0.22 0.150 +1.01
12.727 -0.28 0.269 +0.94
12.729 -0.23 0.211 +0.95
12.717 -0.22 0.290 +0.69
12.730 +0.20 0.461 +0.75
12.746 -0.18 0.175 +0.42
12.755 +0.09 0.257 +0.32
12.758 -0.08 0.158 +0.18
12.775 -0.22 0.111 +0.11
12.782 -0.07 0.060 +0.06
12.800 -0.01 0.115 +0.07
12.805 -0.09 0.091 +0.04
12.798 -0.05 0.048 +0.01
12.800 -0.09 0.037 0.00
Relaxed:
P1; a 7.359, b 8.282, c 10.098, α 113.7, β 91.2, γ 90.5
Na 0.476 0.805 0.992
Li 0.315 0.588 0.529
Li 0.052 0.684 0.015
Li 0.194 0.908 0.478
Li 0.946 0.314 0.981
Li 0.568 0.189 0.019
Li 0.693 0.418 0.481
Cr 0.102 0.885 0.793
Cr 0.834 0.666 0.288
Cr 0.662 0.841 0.703
Cr 0.405 0.616 0.213
Cr 0.615 0.368 0.784
Cr 0.347 0.166 0.299
Cr 0.163 0.341 0.709
Cr 0.915 0.120 0.206
Cu 0.820 0.073 0.510
O 0.640 0.575 0.874
O 0.193 0.791 0.889
O 0.214 0.840 0.646
O 0.327 0.033 0.377
O 0.386 0.305 0.754
O 0.942 0.850 0.389
O 0.935 0.561 0.137
O 0.561 0.952 0.852
O 0.561 0.653 0.616
O 0.132 0.216 0.249
O 0.165 0.460 0.618
O 0.302 0.658 0.363
O 0.289 0.688 0.111
O 0.924 0.911 0.115
O 0.092 0.093 0.885
O 0.707 0.268 0.877
O 0.715 0.311 0.629
O 0.813 0.544 0.377
O 0.882 0.796 0.744
O 0.444 0.349 0.407
O 0.464 0.078 0.154
O 0.054 0.438 0.857
O 0.068 0.150 0.612
O 0.617 0.726 0.247
O 0.673 0.952 0.602
O 0.808 0.162 0.357
O 0.812 0.211 0.111
O 0.437 0.409 0.128
Na has 5 O at 2.19–2.31 Å; Li has 5 O at 1.96–2.17 Å; Cr has 4 O at 1.59–1.77 Å; Cu has 5 O at 1.95–2.04 Å.
By those neighbours, no two Na share an anion; the Li polyhedra share edges with one another and form isolated groups; the Cr polyhedra share corners with one another and form isolated groups; no two Cu share an anion. All the bonds between cations and anions together form a three-dimensional network.

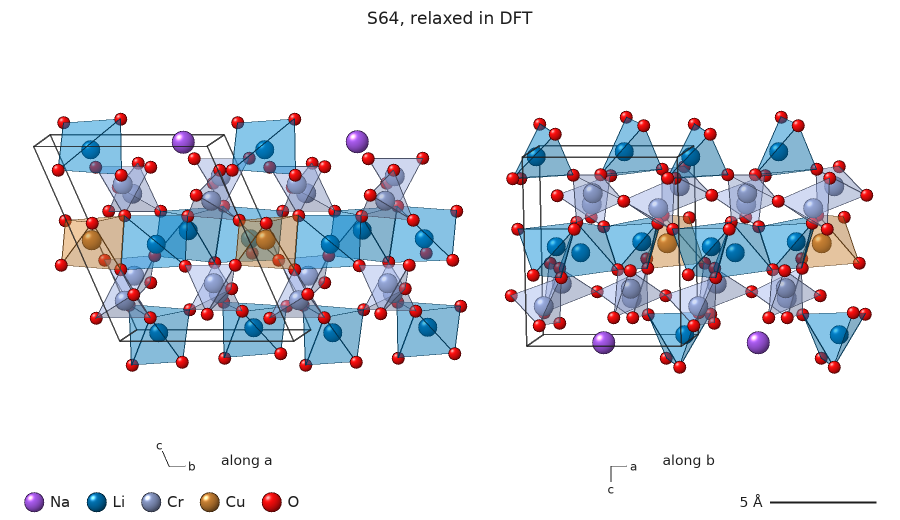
S64, relaxed in DFT, seen along a (left) and along b (right), with its conventional cell outlined. Polyhedra are drawn round Li, Cr and Cu, and the bonds of Na are left out.

Volume 12.80 Å³/atom. Energy 0.0 meV/atom above DFT's lowest, where the learned potential had +2.4 above its own lowest of these.
On the final k-mesh, 3×3×3, the largest force is 0.036 eV/Å.
The gap is 0.97 eV, and the smallest direct one 0.98 eV.
The valence top lies at k = (-0.333, 0.333, 0.000) in the calculated cell's axes, and is 58% Cu d, 19% O p and 19% Cr d. Its inverse masses along x, y and z are 0.02, 0.11 and 0.06 per electron mass.
The conduction bottom lies at k = (0.333, 0.333, 0.333) in the calculated cell's axes, and is 72% Cr d and 23% O p. Its inverse masses along x, y and z are 0.28, 0.10 and 0.14 per electron mass.
The relaxation and the bands in r²SCAN+rVV10 took 18859 s on 16 CPU cores (AMD EPYC).
In our DFT code, on that code's own k-mesh, r²SCAN without rVV10 gives a gap of 0.95 eV and the hybrid with 23.7% exact exchange 2.30 eV. That share is 1/ε∞, with ε∞ = 4.22 from r²SCAN's linear response for this state. Adding the shift gives 2.32 eV.
The bands nearest the valence top, in eV from it:
Γ: -1.92 -1.85 -1.74 -1.07 -1.02 -0.77 -0.52 -0.02 1.08 1.12 1.19 1.23 1.28 1.31 1.34 1.38
X: -1.89 -1.81 -1.80 -1.07 -1.03 -0.77 -0.51 0.00 1.08 1.11 1.18 1.26 1.27 1.32 1.35 1.39
Y: -1.89 -1.82 -1.80 -1.12 -1.02 -0.78 -0.51 -0.03 1.00 1.02 1.06 1.16 1.17 1.20 1.29 1.36
Z: -1.88 -1.83 -1.80 -1.07 -1.01 -0.78 -0.52 -0.06 1.08 1.16 1.18 1.21 1.26 1.30 1.36 1.41
R_2: -1.88 -1.83 -1.75 -1.13 -1.02 -0.77 -0.52 0.00 0.93 1.00 1.04 1.11 1.27 1.29 1.32 1.39
T_2: -1.89 -1.84 -1.80 -1.12 -1.02 -0.78 -0.51 -0.05 0.96 1.04 1.11 1.14 1.18 1.26 1.32 1.33
U_2: -1.87 -1.83 -1.80 -1.07 -1.02 -0.77 -0.50 -0.01 1.06 1.15 1.21 1.23 1.25 1.28 1.38 1.42
V_2: -1.88 -1.84 -1.78 -1.13 -1.03 -0.78 -0.52 0.01 0.93 1.00 1.06 1.10 1.24 1.26 1.35 1.42
0.2 of the way from Γ to X: -1.91 -1.85 -1.74 -1.07 -1.02 -0.77 -0.52 -0.02 1.07 1.12 1.19 1.23 1.28 1.31 1.35 1.38
0.4 of the way from Γ to X: -1.90 -1.85 -1.75 -1.07 -1.02 -0.77 -0.52 -0.01 1.07 1.13 1.18 1.23 1.27 1.31 1.36 1.39
0.6 of the way from Γ to X: -1.89 -1.85 -1.76 -1.07 -1.02 -0.77 -0.51 -0.01 1.08 1.12 1.18 1.24 1.27 1.31 1.36 1.39
0.8 of the way from Γ to X: -1.89 -1.83 -1.78 -1.07 -1.03 -0.77 -0.51 0.00 1.08 1.12 1.18 1.25 1.27 1.31 1.35 1.39
0.2 of the way from Y to Γ: -1.89 -1.83 -1.79 -1.12 -1.02 -0.78 -0.51 -0.02 1.01 1.03 1.07 1.17 1.18 1.21 1.29 1.36
0.4 of the way from Y to Γ: -1.89 -1.84 -1.77 -1.10 -1.02 -0.77 -0.51 -0.02 1.03 1.06 1.10 1.17 1.21 1.23 1.30 1.36
0.6 of the way from Y to Γ: -1.90 -1.85 -1.76 -1.09 -1.02 -0.77 -0.52 -0.02 1.06 1.09 1.14 1.19 1.24 1.27 1.31 1.36
0.8 of the way from Y to Γ: -1.91 -1.85 -1.75 -1.07 -1.02 -0.77 -0.52 -0.02 1.08 1.11 1.17 1.21 1.27 1.30 1.34 1.37
0.2 of the way from Γ to Z: -1.91 -1.85 -1.75 -1.07 -1.02 -0.77 -0.52 -0.02 1.08 1.12 1.19 1.23 1.27 1.29 1.36 1.38
0.4 of the way from Γ to Z: -1.90 -1.85 -1.76 -1.07 -1.02 -0.78 -0.52 -0.03 1.09 1.11 1.20 1.24 1.26 1.28 1.38 1.40
0.6 of the way from Γ to Z: -1.89 -1.84 -1.77 -1.07 -1.01 -0.78 -0.52 -0.04 1.09 1.13 1.19 1.24 1.25 1.28 1.38 1.41
0.8 of the way from Γ to Z: -1.89 -1.83 -1.79 -1.07 -1.01 -0.78 -0.52 -0.05 1.08 1.15 1.18 1.22 1.26 1.30 1.37 1.41
0.2 of the way from R_2 to Γ: -1.89 -1.82 -1.77 -1.12 -1.02 -0.77 -0.51 -0.01 0.95 1.02 1.05 1.13 1.26 1.28 1.32 1.39
0.4 of the way from R_2 to Γ: -1.90 -1.82 -1.79 -1.11 -1.02 -0.77 -0.51 -0.01 0.99 1.06 1.09 1.16 1.25 1.29 1.32 1.39
0.6 of the way from R_2 to Γ: -1.90 -1.84 -1.77 -1.09 -1.02 -0.78 -0.51 -0.02 1.04 1.09 1.14 1.18 1.25 1.30 1.32 1.38
0.8 of the way from R_2 to Γ: -1.91 -1.85 -1.75 -1.07 -1.02 -0.77 -0.52 -0.02 1.07 1.11 1.18 1.20 1.27 1.31 1.33 1.38
0.2 of the way from Γ to T_2: -1.91 -1.85 -1.75 -1.07 -1.02 -0.78 -0.52 -0.03 1.08 1.10 1.18 1.20 1.27 1.30 1.34 1.38
0.4 of the way from Γ to T_2: -1.90 -1.84 -1.76 -1.09 -1.02 -0.78 -0.52 -0.03 1.05 1.11 1.14 1.18 1.25 1.27 1.33 1.37
0.6 of the way from Γ to T_2: -1.89 -1.84 -1.78 -1.10 -1.02 -0.78 -0.51 -0.04 1.00 1.09 1.11 1.17 1.22 1.26 1.32 1.36
0.8 of the way from Γ to T_2: -1.89 -1.84 -1.80 -1.12 -1.02 -0.78 -0.51 -0.05 0.97 1.05 1.10 1.15 1.19 1.26 1.31 1.35
0.2 of the way from U_2 to Γ: -1.88 -1.84 -1.78 -1.07 -1.02 -0.77 -0.50 -0.01 1.06 1.15 1.21 1.23 1.26 1.28 1.38 1.42
0.4 of the way from U_2 to Γ: -1.89 -1.85 -1.76 -1.07 -1.02 -0.77 -0.51 -0.01 1.06 1.14 1.21 1.22 1.27 1.28 1.38 1.42
0.6 of the way from U_2 to Γ: -1.90 -1.85 -1.75 -1.07 -1.02 -0.77 -0.51 -0.02 1.07 1.13 1.20 1.22 1.28 1.28 1.37 1.40
0.8 of the way from U_2 to Γ: -1.91 -1.85 -1.74 -1.07 -1.02 -0.77 -0.52 -0.02 1.07 1.12 1.19 1.23 1.28 1.30 1.36 1.39
0.2 of the way from Γ to V_2: -1.91 -1.85 -1.74 -1.07 -1.02 -0.77 -0.52 -0.02 1.07 1.11 1.18 1.20 1.28 1.30 1.33 1.38
0.4 of the way from Γ to V_2: -1.90 -1.86 -1.75 -1.09 -1.02 -0.78 -0.52 -0.01 1.04 1.09 1.14 1.18 1.26 1.28 1.32 1.39
0.6 of the way from Γ to V_2: -1.89 -1.85 -1.76 -1.11 -1.02 -0.78 -0.52 -0.01 0.99 1.05 1.10 1.15 1.24 1.27 1.34 1.40
0.8 of the way from Γ to V_2: -1.89 -1.84 -1.77 -1.12 -1.03 -0.78 -0.52 0.00 0.94 1.02 1.07 1.11 1.24 1.27 1.35 1.42
The density of states per eV and atom, smeared by 0.1 eV, against the energy in eV from the valence top. An orbital's share counts only what lies in the atoms' spheres. Energies with no states are left out. Columns: total, O p, Cr d, Cu d.
-6.8: 0.06 0.03 0.02 0.00
-6.6: 0.54 0.28 0.16 0.00
-6.4: 0.47 0.25 0.14 0.00
-6.2: 0.29 0.14 0.08 0.00
-6.0: 0.77 0.38 0.22 0.01
-5.8: 0.94 0.45 0.27 0.01
-5.6: 1.12 0.54 0.31 0.01
-5.4: 1.12 0.54 0.32 0.01
-5.2: 1.09 0.53 0.31 0.01
-5.0: 0.92 0.47 0.23 0.01
-4.8: 0.95 0.49 0.22 0.01
-4.6: 0.85 0.44 0.19 0.01
-4.4: 0.58 0.32 0.11 0.01
-4.2: 0.48 0.28 0.05 0.01
-4.0: 0.58 0.35 0.04 0.01
-3.8: 0.71 0.45 0.04 0.01
-3.6: 0.77 0.49 0.03 0.01
-3.4: 0.73 0.47 0.03 0.01
-3.2: 0.63 0.42 0.03 0.01
-3.0: 0.60 0.40 0.02 0.01
-2.8: 0.83 0.57 0.02 0.02
-2.6: 0.70 0.49 0.01 0.02
-2.4: 0.78 0.56 0.01 0.02
-2.2: 0.97 0.72 0.01 0.02
-2.0: 0.96 0.73 0.01 0.01
-1.8: 0.61 0.47 0.01 0.01
-1.6: 0.05 0.04 0.00 0.00
-1.2: 0.14 0.02 0.00 0.11
-1.0: 0.31 0.05 0.01 0.23
-0.8: 0.20 0.03 0.01 0.14
-0.6: 0.16 0.03 0.01 0.11
-0.4: 0.10 0.02 0.01 0.07
-0.2: 0.04 0.01 0.01 0.02
0.0: 0.18 0.03 0.03 0.10
0.2: 0.02 0.00 0.00 0.01
0.8: 0.03 0.01 0.02 0.00
1.0: 0.44 0.10 0.27 0.00
1.2: 0.82 0.20 0.49 0.01
1.4: 0.74 0.19 0.44 0.01
1.6: 0.61 0.15 0.37 0.01
1.8: 0.56 0.14 0.34 0.01
2.0: 0.46 0.12 0.28 0.01
2.2: 0.45 0.11 0.27 0.00
2.4: 0.40 0.10 0.24 0.00
2.6: 0.02 0.01 0.01 0.00
3.0: 0.15 0.04 0.08 0.00
3.2: 0.74 0.19 0.39 0.00
3.4: 0.87 0.23 0.45 0.00
3.6: 0.94 0.26 0.49 0.00
3.8: 1.10 0.33 0.57 0.00
4.0: 0.69 0.21 0.35 0.00
4.2: 0.05 0.02 0.03 0.00
5.4: 0.01 0.00 0.00 0.00
5.8: 0.03 0.00 0.00 0.00
6.0: 0.04 0.00 0.00 0.00
6.2: 0.04 0.00 0.00 0.00
6.4: 0.08 0.01 0.00 0.00
6.6: 0.04 0.00 0.00 0.00
6.8: 0.06 0.01 0.00 0.00
7.0: 0.09 0.01 0.00 0.00
7.2: 0.11 0.02 0.00 0.00
7.4: 0.09 0.01 0.00 0.00
7.6: 0.10 0.01 0.00 0.00
7.8: 0.13 0.02 0.00 0.00
8.0: 0.12 0.02 0.00 0.00
8.2: 0.11 0.02 0.00 0.00
8.4: 0.18 0.03 0.00 0.00
8.6: 0.17 0.03 0.00 0.00
8.8: 0.20 0.03 0.00 0.00
9.0: 0.21 0.03 0.00 0.00
9.2: 0.20 0.03 0.00 0.00
9.4: 0.24 0.04 0.00 0.00
9.6: 0.22 0.03 0.00 0.00
9.8: 0.28 0.04 0.00 0.00
10.0: 0.31 0.04 0.01 0.00
10.2: 0.33 0.04 0.01 0.00
10.4: 0.33 0.04 0.01 0.00
10.6: 0.32 0.04 0.01 0.00
10.8: 0.19 0.02 0.00 0.00
11.0: 0.20 0.02 0.00 0.00
11.2: 0.24 0.03 0.00 0.00
11.4: 0.20 0.02 0.00 0.00
11.6: 0.26 0.03 0.01 0.00
11.8: 0.33 0.04 0.01 0.00
12.0: 0.30 0.04 0.01 0.00
12.2: 0.28 0.03 0.01 0.00
12.4: 0.40 0.05 0.01 0.00
12.6: 0.41 0.05 0.01 0.00
12.8: 0.39 0.05 0.01 0.00
13.0: 0.39 0.05 0.01 0.00
13.2: 0.40 0.05 0.01 0.00
13.4: 0.39 0.05 0.01 0.00
13.6: 0.37 0.04 0.01 0.00
13.8: 0.40 0.05 0.01 0.00
14.0: 0.32 0.04 0.01 0.00

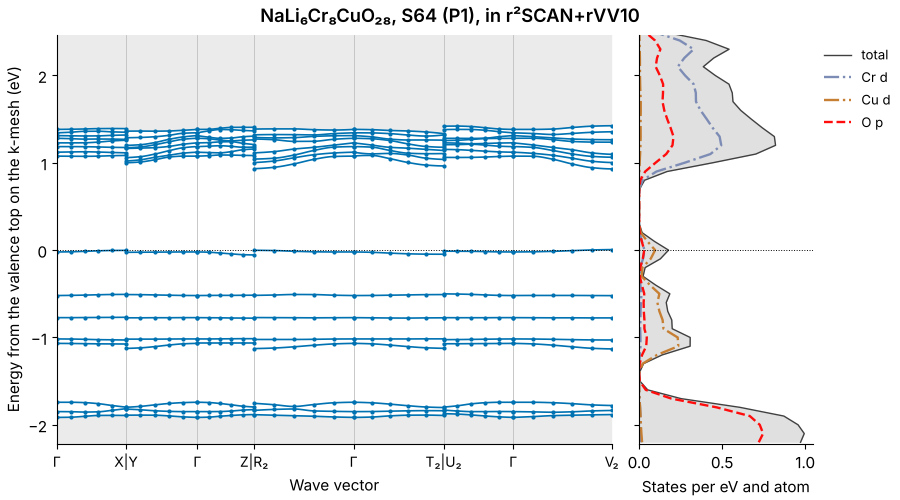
Bands and density of states of S64, in its cell of 44 atoms. The gap is 0.97 eV on the k-mesh, which misses an edge, and 0.92 eV along this path. On the mesh the valence top has most weight on Cu d, and the conduction bottom on Cr d. Dots are calculated levels and lines join them in order of energy; only 16 bands round the valence top were kept, and any others lie in the grey areas.

S662, an ordered state, has 44 atoms in the cell that was calculated.
Relaxed:
P1; a 5.379, b 9.792, c 11.069, α 87.9, β 89.9, γ 86.2
Na 0.133 0.357 0.168
Li 0.071 0.137 0.674
Li 0.873 0.885 0.335
Li 0.846 0.655 0.844
Li 0.579 0.373 0.349
Li 0.373 0.870 0.175
Li 0.353 0.651 0.678
Cr 0.867 0.464 0.615
Cr 0.858 0.038 0.092
Cr 0.707 0.924 0.596
Cr 0.619 0.556 0.106
Cr 0.274 0.417 0.895
Cr 0.358 0.069 0.393
Cr 0.208 0.906 0.895
Cr 0.193 0.606 0.410
Cu 0.580 0.137 0.815
O 0.711 0.420 0.501
O 0.700 0.084 0.972
O 0.449 0.803 0.898
O 0.428 0.694 0.422
O 0.045 0.334 0.940
O 0.206 0.119 0.509
O 0.959 0.832 0.586
O 0.830 0.609 0.018
O 0.697 0.564 0.701
O 0.706 0.934 0.179
O 0.746 0.461 0.215
O 0.745 0.059 0.679
O 0.186 0.559 0.821
O 0.204 0.962 0.318
O 0.257 0.469 0.335
O 0.254 0.046 0.811
O 0.921 0.168 0.166
O 0.974 0.329 0.689
O 0.484 0.838 0.645
O 0.446 0.680 0.157
O 0.425 0.197 0.307
O 0.464 0.323 0.813
O 0.975 0.835 0.843
O 0.963 0.695 0.349
O 0.641 0.986 0.443
O 0.424 0.450 0.031
O 0.145 0.952 0.048
O 0.124 0.552 0.563
Na has 6 O at 2.24–2.61 Å; Li has 4 O at 1.89–2.08 Å; Cr has 4 O at 1.58–1.80 Å; Cu has 4 O at 1.89–2.02 Å.
By those neighbours, no two Na share an anion; the Li polyhedra share corners with one another and form isolated groups and chains; the Cr polyhedra share corners with one another and form isolated groups; no two Cu share an anion. All the bonds between cations and anions together form a three-dimensional network.
Volume 13.21 Å³/atom. Energy +29.0 meV/atom above DFT's lowest, where the learned potential had +14.5 above its own lowest of these.
On the final k-mesh, 4×3×2, the largest force is 0.024 eV/Å.
The gap is 1.06 eV, and direct.
The valence top lies at k = (0.000, 0.000, 0.000) in the calculated cell's axes, and is 68% Cu d, 23% O p and 6% Cr d. Its inverse masses along x, y and z are 0.04, 0.02 and 0.02 per electron mass.
The conduction bottom lies at k = (0.000, 0.000, 0.000) in the calculated cell's axes, and is 69% Cr d and 26% O p. Its inverse masses along x, y and z are 0.25, 0.05 and 0.05 per electron mass.
The relaxation and the bands in r²SCAN+rVV10 took 9234 s on 16 CPU cores (AMD EPYC).
In our DFT code, on that code's own k-mesh, r²SCAN without rVV10 gives a gap of 1.05 eV and the hybrid with 23.7% exact exchange 2.67 eV. That share is 1/ε∞, with ε∞ = 4.22 from r²SCAN's linear response for S64, since this one's own ε∞ wasn't calculated. Adding the shift gives 2.67 eV.

S770, an ordered state, has 44 atoms in the cell that was calculated.
Relaxed:
C2; a 9.935, b 17.166, c 7.051, α 90.0, β 90.0, γ 90.0
Na 2a 0.500 0.936 0.000
Li 4c 0.248 0.850 0.001
Li 2a 0.500 0.603 0.000
Li 4c 0.249 0.185 0.001
Li 2a 0.500 0.106 0.000
Cr 4c 0.500 0.270 0.747
Cr 4c 0.756 0.022 0.745
Cr 4c 0.759 0.019 0.254
Cr 4c 0.503 0.765 0.745
Cu 2a 0.500 0.436 0.000
O 4c 0.174 0.944 0.167
O 4c 0.353 0.770 0.831
O 2b 0.500 0.272 0.500
O 4c 0.427 0.348 0.169
O 4c 0.652 0.268 0.172
O 4c 0.422 0.689 0.170
O 4c 0.579 0.194 0.826
O 4c 0.089 0.019 0.833
O 4c 0.769 0.024 0.500
O 4c 0.676 0.093 0.169
O 4c 0.831 0.098 0.831
O 4c 0.686 0.940 0.189
O 2b 0.500 0.758 0.500
O 4c 0.414 0.841 0.190
O 4c 0.601 0.026 0.810
Na has 6 O at 2.27–2.28 Å; Li has 6 O at 2.05–2.17 Å; Cr has 4 O at 1.61–1.74 Å; Cu has 6 O at 2.05–2.10 Å.
By those neighbours, no two Na share an anion; the Li polyhedra share edges with one another and form chains; the Cr polyhedra share corners with one another and form isolated groups; no two Cu share an anion. All the bonds between cations and anions together form a three-dimensional network.
Volume 13.66 Å³/atom. Energy +16.8 meV/atom above DFT's lowest, where the learned potential had +19.4 above its own lowest of these.
On the final k-mesh, 4×3×3, the largest force is 0.024 eV/Å.
The gap is 0.84 eV, and the smallest direct one 0.86 eV.
The valence top lies at k = (0.250, 0.333, 0.333) in the calculated cell's axes, and is 64% Cu d, 20% O p and 13% Cr d. Its inverse masses along x, y and z are 0.04, 0.06 and 0.04 per electron mass.
The conduction bottom lies at k = (0.500, 0.000, 0.000) in the calculated cell's axes, and is 74% Cr d and 23% O p. Its inverse masses along x, y and z are 0.28, 0.20 and 0.78 per electron mass.
The relaxation and the bands in r²SCAN+rVV10 took 5798 s on 16 CPU cores (AMD EPYC).
In our DFT code, on that code's own k-mesh, r²SCAN without rVV10 gives a gap of 0.90 eV and the hybrid with 23.7% exact exchange 2.36 eV. That share is 1/ε∞, with ε∞ = 4.22 from r²SCAN's linear response for S64, since this one's own ε∞ wasn't calculated. Adding the shift gives 2.30 eV.

S99, an ordered state of polymorph S39, has 44 atoms in the cell that was calculated.
Its relaxation, from the learned potential's structure, with the volume in Å³/atom, the pressure in GPa, the largest force in eV/Å and the energy in meV/atom above the last step's:
12.405 -3.17 0.650 +5.19
12.158 -1.95 0.636 +4.28
12.139 -0.93 0.305 +1.77
12.155 +0.09 0.196 +1.67
12.166 +0.26 0.187 +1.31
12.172 -0.39 0.232 +1.02
12.174 -0.26 0.075 +0.87
12.181 -0.22 0.103 +0.70
12.188 -0.26 0.297 +0.55
12.201 -0.40 0.360 +0.40
12.186 +0.01 0.298 +0.36
12.180 -0.32 0.263 +0.22
12.180 -0.34 0.183 +0.13
12.181 -0.14 0.055 +0.10
12.180 -0.19 0.089 +0.05
12.174 -0.21 0.059 +0.05
12.178 -0.17 0.067 +0.02
12.188 -0.21 0.058 +0.02
12.184 -0.12 0.053 +0.01
12.182 -0.17 0.060 +0.01
12.188 -0.17 0.028 0.00
Relaxed:
P1; a 6.638, b 7.687, c 11.114, α 106.8, β 90.0, γ 98.6
Na 0.594 0.834 0.899
Li 0.885 0.666 0.065
Li 0.629 0.450 0.590
Li 0.881 0.147 0.461
Li 0.391 0.221 0.104
Li 0.130 0.878 0.549
Li 0.370 0.546 0.400
Cr 0.872 0.513 0.345
Cr 0.641 0.900 0.632
Cr 0.898 0.135 0.157
Cr 0.607 0.301 0.855
Cr 0.367 0.090 0.369
Cr 0.140 0.502 0.658
Cr 0.389 0.674 0.143
Cr 0.098 0.885 0.852
Cu 0.109 0.339 0.932
O 0.079 0.637 0.420
O 0.442 0.844 0.537
O 0.945 0.943 0.169
O 0.584 0.415 0.758
O 0.674 0.546 0.427
O 0.842 0.964 0.564
O 0.298 0.937 0.945
O 0.179 0.611 0.055
O 0.896 0.278 0.314
O 0.599 0.067 0.770
O 0.077 0.227 0.083
O 0.413 0.311 0.947
O 0.843 0.557 0.216
O 0.675 0.729 0.681
O 0.570 0.166 0.461
O 0.923 0.394 0.587
O 0.406 0.522 0.214
O 0.039 0.069 0.827
O 0.167 0.063 0.449
O 0.324 0.460 0.563
O 0.822 0.384 0.937
O 0.678 0.112 0.087
O 0.391 0.884 0.258
O 0.145 0.743 0.700
O 0.581 0.692 0.056
O 0.916 0.780 0.912
O 0.341 0.234 0.293
O 0.174 0.441 0.782
Na has 6 O at 2.24–2.60 Å; Li has 5 or 6 O at 1.97–2.38 Å; Cr has 4 O at 1.59–1.78 Å; Cu has 6 O at 1.98–2.12 Å.
By those neighbours, no two Na share an anion; the Li polyhedra share edges with one another and form isolated groups and chains; the Cr polyhedra share corners with one another and form isolated groups; no two Cu share an anion. All the bonds between cations and anions together form a three-dimensional network.

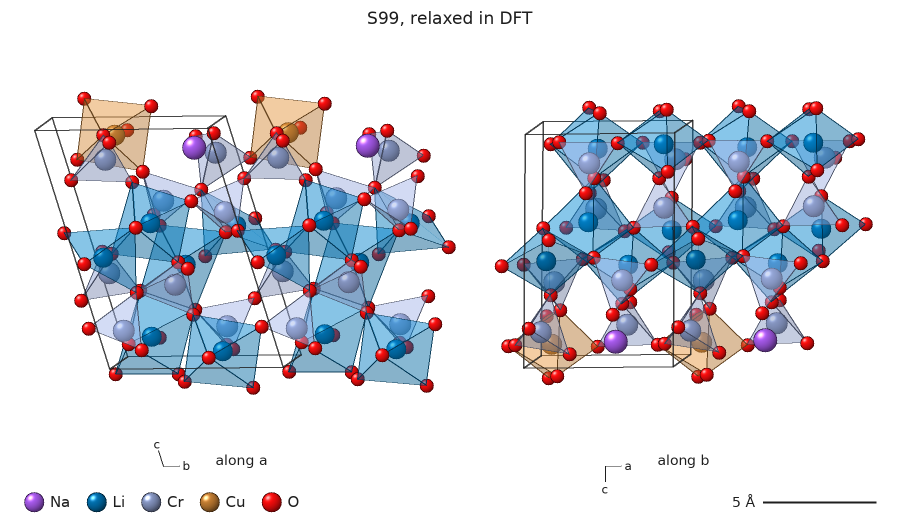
S99, relaxed in DFT, seen along a (left) and along b (right), with its conventional cell outlined. Polyhedra are drawn round Li, Cr and Cu, and the bonds of Na are left out.

Volume 12.19 Å³/atom. Energy +2.0 meV/atom above DFT's lowest, where the learned potential had +2.7 above its own lowest of these.
On the final k-mesh, 4×3×2, the largest force is 0.035 eV/Å.
The gap is 0.95 eV, and the smallest direct one 0.96 eV.
The valence top lies at k = (0.250, 0.000, 0.500) in the calculated cell's axes, and is 63% Cu d, 18% O p and 16% Cr d. Its inverse masses along x, y and z are 0.12, 0.10 and 0.03 per electron mass.
The conduction bottom lies at k = (0.000, 0.000, 0.000) in the calculated cell's axes, and is 71% Cr d and 24% O p. Its inverse masses along x, y and z are 0.13, 0.29 and 0.14 per electron mass.
The relaxation and the bands in r²SCAN+rVV10 took 24638 s on 16 CPU cores (Intel(R) Xeon(R) Processor @ 2.80GHz).
In our DFT code, on that code's own k-mesh, r²SCAN without rVV10 gives a gap of 0.92 eV and the hybrid with 23.7% exact exchange 2.33 eV. That share is 1/ε∞, with ε∞ = 4.22 from r²SCAN's linear response for S64, since this one's own ε∞ wasn't calculated. Adding the shift gives 2.35 eV.
The density of states per eV and atom, smeared by 0.1 eV, against the energy in eV from the valence top. An orbital's share counts only what lies in the atoms' spheres. Energies with no states are left out. Columns: total, O p, Cr d, Cu d.
-7.0: 0.03 0.01 0.01 0.00
-6.8: 0.24 0.13 0.08 0.00
-6.6: 0.44 0.23 0.13 0.00
-6.4: 0.46 0.24 0.13 0.00
-6.2: 0.55 0.27 0.16 0.00
-6.0: 0.90 0.43 0.25 0.00
-5.8: 0.98 0.48 0.27 0.01
-5.6: 1.05 0.51 0.28 0.01
-5.4: 1.05 0.52 0.28 0.01
-5.2: 1.02 0.51 0.27 0.01
-5.0: 0.86 0.44 0.22 0.01
-4.8: 0.81 0.42 0.20 0.01
-4.6: 0.74 0.39 0.17 0.01
-4.4: 0.61 0.34 0.12 0.01
-4.2: 0.56 0.33 0.07 0.01
-4.0: 0.64 0.39 0.05 0.01
-3.8: 0.75 0.47 0.05 0.01
-3.6: 0.77 0.50 0.04 0.01
-3.4: 0.65 0.43 0.03 0.01
-3.2: 0.59 0.40 0.02 0.01
-3.0: 0.64 0.44 0.02 0.01
-2.8: 0.73 0.50 0.02 0.02
-2.6: 0.79 0.56 0.02 0.02
-2.4: 0.93 0.67 0.02 0.02
-2.2: 1.01 0.75 0.01 0.02
-2.0: 0.84 0.64 0.01 0.01
-1.8: 0.44 0.34 0.00 0.01
-1.6: 0.03 0.02 0.00 0.00
-1.2: 0.07 0.01 0.00 0.05
-1.0: 0.45 0.06 0.01 0.35
-0.8: 0.17 0.02 0.00 0.13
-0.2: 0.14 0.02 0.02 0.09
0.0: 0.29 0.05 0.04 0.18
0.2: 0.02 0.00 0.00 0.01
0.8: 0.05 0.01 0.03 0.00
1.0: 0.56 0.13 0.34 0.01
1.2: 0.91 0.23 0.55 0.01
1.4: 0.63 0.16 0.37 0.01
1.6: 0.59 0.15 0.36 0.01
1.8: 0.73 0.19 0.45 0.01
2.0: 0.44 0.12 0.27 0.00
2.2: 0.26 0.06 0.16 0.00
2.4: 0.30 0.07 0.18 0.00
2.6: 0.07 0.02 0.04 0.00
2.8: 0.10 0.03 0.05 0.00
3.0: 0.43 0.11 0.23 0.00
3.2: 0.59 0.15 0.31 0.00
3.4: 0.78 0.21 0.40 0.00
3.6: 0.92 0.26 0.47 0.00
3.8: 1.02 0.31 0.52 0.01
4.0: 0.62 0.19 0.31 0.00
4.2: 0.10 0.03 0.05 0.00
5.4: 0.01 0.00 0.00 0.00
5.8: 0.03 0.00 0.00 0.00
6.0: 0.04 0.00 0.00 0.00
6.2: 0.07 0.01 0.00 0.00
6.4: 0.06 0.01 0.00 0.00
6.6: 0.04 0.01 0.00 0.00
6.8: 0.09 0.01 0.00 0.00
7.0: 0.10 0.01 0.00 0.00
7.2: 0.08 0.01 0.00 0.00
7.4: 0.09 0.01 0.00 0.00
7.6: 0.08 0.01 0.00 0.00
7.8: 0.15 0.02 0.00 0.00
8.0: 0.10 0.01 0.00 0.00
8.2: 0.12 0.02 0.00 0.00
8.4: 0.12 0.02 0.00 0.00
8.6: 0.11 0.02 0.00 0.00
8.8: 0.19 0.03 0.00 0.00
9.0: 0.14 0.02 0.00 0.00
9.2: 0.18 0.03 0.00 0.00

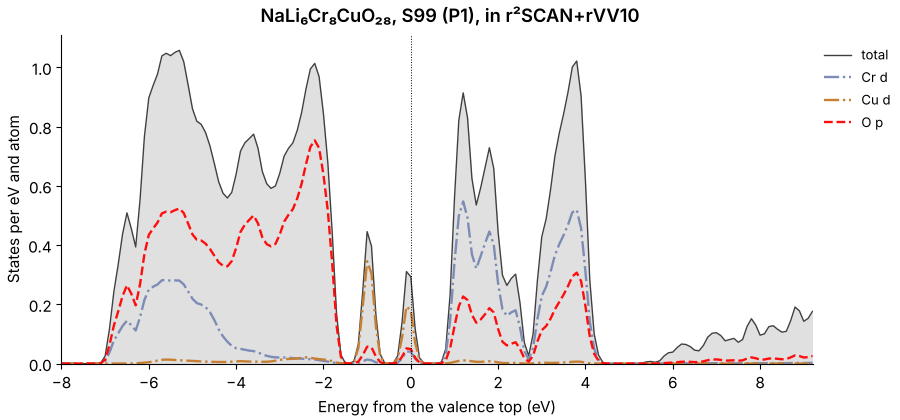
Density of states of S99, smeared by 0.1 eV. The gap on the k-mesh is 0.95 eV. The valence top has most weight on Cu d, and the conduction bottom on Cr d. No bands along a path were calculated for this cell of 44 atoms.
